# The electronic structure of K3Np5Br28, state by state

The nominal charges in K3Np5Br28 are K +1, Np +5 and Br -1. A search with the open learned potential PET-OMat (pet-omat-s v1.0.0), an open potential that learned PBE found its low states, of which a few were chosen to stand for the rest. The states were relaxed in DFT (VASP 6.6.1, r²SCAN+rVV10, PAW, a cutoff of 600 eV, no spin-orbit coupling and no U), keeping their symmetry. They were picked by the potential's energies, as the lowest states of the close polymorphs and of some unlike ones, so some low states are left out. The relaxations used a coarser k-mesh than the final energies and bands. Spins started parallel, so other magnetic orders weren't tried here. A structure is given by its space group, its conventional cell in Å and degrees, and one atom of each site, with its Wyckoff position and fractional coordinates. Wave vectors and meshes refer to the primitive cell that was calculated, which isn't always the one printed. An atom's neighbours are those within 1.2 times the distance of its nearest, with each distance scaled by the two atoms' covalent radii, and any within the sum of those radii.

S1, an ordered state of polymorph S2, has 36 atoms in the cell that was calculated.
Its relaxation, from the learned potential's structure, with the volume in Å³/atom, the pressure in GPa, the largest force in eV/Å and the energy in meV/atom above the last step's:
52.025 -0.64 0.237 +25.83
50.991 -0.62 0.249 +22.47
49.587 -0.55 0.224 +18.07
48.217 -0.49 0.237 +14.37
46.991 -0.41 0.200 +11.00
45.739 -0.33 0.157 +7.98
44.456 -0.24 0.140 +5.53
43.179 -0.11 0.119 +3.80
41.959 +0.07 0.159 +2.64
41.778 +0.10 0.106 +1.87
41.667 +0.13 0.155 +1.76
41.778 +0.11 0.186 +1.21
42.619 +0.01 0.184 +1.20
42.518 -0.05 0.082 -0.17
41.536 +0.05 0.104 -0.12
42.612 -0.08 0.117 -0.34
41.783 -0.02 0.207 0.00
The relaxation didn't finish. Its last structure:
P1; a 6.940, b 14.020, c 15.818, α 85.5, β 89.0, γ 89.5
K 0.749 0.916 0.473
K 0.828 0.383 0.492
K 0.787 0.921 0.128
Np 0.312 0.899 0.947
Np 0.822 0.651 0.324
Np 0.331 0.867 0.682
Np 0.787 0.164 0.300
Np 0.288 0.369 0.684
Br 0.631 0.007 0.925
Br 0.987 0.797 0.960
Br 0.181 0.024 0.056
Br 0.477 0.777 0.064
Br 0.477 0.770 0.827
Br 0.103 0.257 0.254
Br 0.574 0.802 0.311
Br 0.468 0.224 0.761
Br 0.986 0.996 0.297
Br 0.189 0.432 0.829
Br 0.062 0.739 0.211
Br 0.161 0.994 0.790
Br 0.115 0.518 0.603
Br 0.071 0.503 0.341
Br 0.470 0.067 0.349
Br 0.196 0.966 0.546
Br 0.606 0.471 0.678
Br 0.017 0.728 0.448
Br 0.692 0.156 0.138
Br 0.015 0.765 0.695
Br 0.636 0.573 0.205
Br 0.641 0.977 0.671
Br 0.874 0.158 0.470
Br 0.972 0.266 0.685
Br 0.373 0.304 0.534
Br 0.570 0.567 0.438
Br 0.598 0.328 0.317
Br 0.508 0.740 0.592
K has 8 Br at 3.20–3.61 Å; Np has 6 Br at 2.60–2.94 Å.
By those neighbours, the K polyhedra share corners and edges with one another and form isolated groups; the Np polyhedra share edges with one another and form isolated groups. All the bonds between cations and anions together form a three-dimensional network.

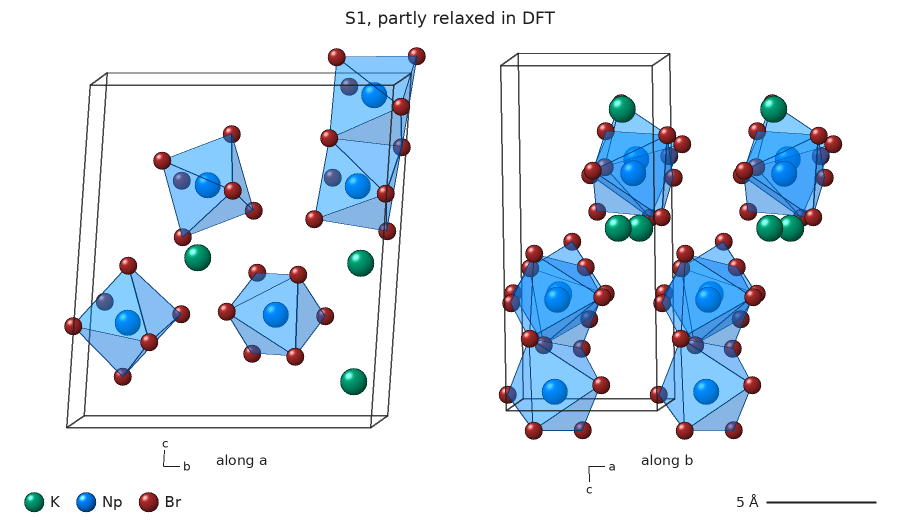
S1, partly relaxed in DFT, seen along a (left) and along b (right), with its conventional cell outlined. Polyhedra are drawn round Np, and the bonds of K are left out.

Volume 42.61 Å³/atom. Energy +24.2 meV/atom above DFT's lowest, where the learned potential had 0.0 above its own lowest of these.
On the final k-mesh, 3×2×2, the largest force is 0.062 eV/Å.
The gap is 0.11 eV, and the smallest direct one 0.16 eV.
The valence top lies at k = (0.000, 0.500, 0.000) in the calculated cell's axes in the up spin, and is 67% Np f and 32% Br p. Its inverse masses along x, y and z are 0.35, 0.03 and 0.01 per electron mass.
The conduction bottom lies at k = (0.333, 0.500, 0.000) in the calculated cell's axes in the up spin, and is 68% Np f and 30% Br p. Its inverse masses along x, y and z are 0.08, 0.02 and 0.00 per electron mass.
The net moment's size is 10.00 μB for the 36 atoms, with Br -0.12 to -0.04 and Np 2.02 to 3.07 in the atoms' spheres.
The relaxation and the bands in r²SCAN+rVV10 took 17670 s on 60 CPU cores (AMD EPYC), not counting earlier runs of it.
The density of states per eV and atom, smeared by 0.1 eV, against the energy in eV from the valence top. An orbital's share counts only what lies in the atoms' spheres. Energies with no states are left out. Columns: total, Br p, Np d, Np f, up, down.
-4.0: 0.02 0.01 0.00 0.00 0.01 0.01
-3.8: 0.39 0.19 0.01 0.00 0.19 0.20
-3.6: 0.80 0.40 0.07 0.00 0.39 0.41
-3.4: 0.82 0.41 0.09 0.00 0.41 0.41
-3.2: 0.99 0.48 0.06 0.01 0.49 0.49
-3.0: 1.07 0.52 0.07 0.01 0.55 0.51
-2.8: 1.33 0.66 0.11 0.04 0.69 0.64
-2.6: 1.46 0.71 0.08 0.10 0.81 0.65
-2.4: 1.73 0.86 0.06 0.13 0.91 0.83
-2.2: 1.99 1.02 0.05 0.16 0.99 1.00
-2.0: 1.73 0.89 0.03 0.16 0.89 0.84
-1.8: 1.87 0.92 0.02 0.26 1.00 0.86
-1.6: 2.15 1.07 0.02 0.33 1.23 0.92
-1.4: 2.32 1.27 0.01 0.23 1.08 1.24
-1.2: 1.99 1.13 0.01 0.18 0.90 1.09
-1.0: 0.99 0.54 0.00 0.13 0.45 0.54
-0.8: 1.09 0.62 0.00 0.11 0.54 0.55
-0.6: 0.90 0.50 0.00 0.12 0.50 0.40
-0.4: 0.51 0.19 0.00 0.22 0.45 0.06
-0.2: 0.38 0.09 0.00 0.23 0.38 0.00
0.0: 0.24 0.06 0.00 0.14 0.24 0.00
0.2: 0.35 0.08 0.00 0.22 0.35 0.00
0.4: 0.59 0.10 0.00 0.43 0.59 0.00
0.6: 0.34 0.04 0.00 0.28 0.32 0.02
0.8: 0.57 0.06 0.00 0.46 0.26 0.31
1.0: 0.53 0.09 0.00 0.38 0.44 0.09
1.2: 0.65 0.06 0.00 0.55 0.50 0.15
1.4: 0.74 0.07 0.00 0.61 0.35 0.39
1.6: 0.65 0.05 0.00 0.55 0.22 0.43
1.8: 1.05 0.07 0.00 0.91 0.36 0.69
2.0: 0.40 0.02 0.00 0.36 0.04 0.36
2.2: 0.43 0.02 0.00 0.38 0.00 0.43
2.4: 0.64 0.05 0.00 0.54 0.00 0.64
2.6: 0.57 0.03 0.00 0.50 0.00 0.57
2.8: 0.11 0.00 0.00 0.10 0.00 0.11
3.0: 0.25 0.01 0.00 0.23 0.00 0.25
3.2: 0.37 0.01 0.00 0.34 0.00 0.37
3.4: 0.07 0.00 0.00 0.06 0.00 0.07
3.8: 0.09 0.01 0.04 0.00 0.09 0.00
4.0: 0.25 0.03 0.12 0.00 0.25 0.00
4.2: 0.41 0.04 0.21 0.00 0.40 0.01
4.4: 0.40 0.04 0.19 0.01 0.19 0.21
4.6: 1.00 0.09 0.49 0.00 0.55 0.46
4.8: 0.68 0.07 0.34 0.00 0.52 0.16
5.0: 0.32 0.03 0.15 0.00 0.07 0.24
5.2: 0.59 0.05 0.27 0.00 0.01 0.58
5.4: 0.41 0.04 0.19 0.00 0.01 0.40
5.6: 0.07 0.00 0.02 0.00 0.02 0.05
5.8: 0.07 0.00 0.00 0.00 0.04 0.03
6.0: 0.12 0.01 0.01 0.00 0.07 0.05
6.2: 0.18 0.01 0.02 0.00 0.10 0.08
6.4: 0.28 0.02 0.04 0.00 0.17 0.11
6.6: 0.36 0.02 0.06 0.00 0.20 0.15
6.8: 0.48 0.03 0.08 0.00 0.26 0.23
7.0: 0.56 0.03 0.09 0.00 0.27 0.29
7.2: 0.66 0.04 0.10 0.00 0.36 0.30

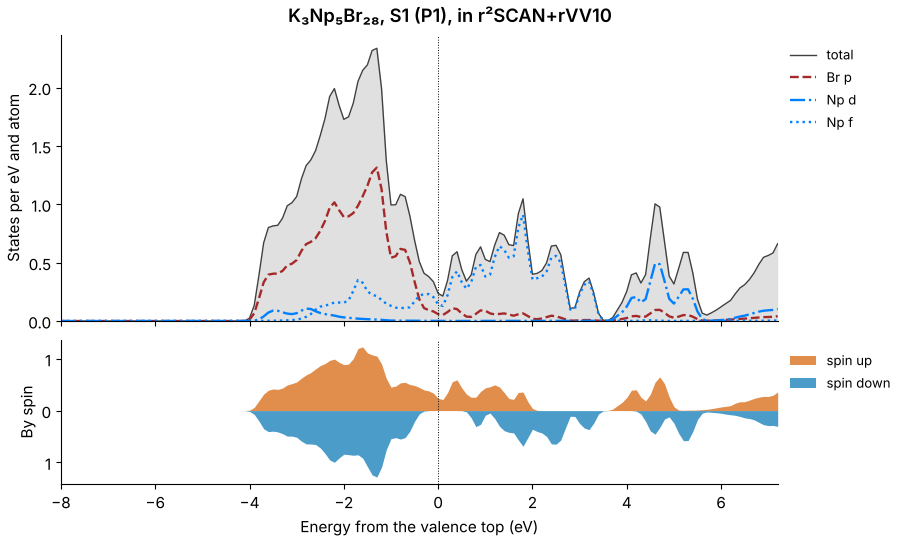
Density of states of S1, smeared by 0.1 eV. The gap on the k-mesh is 0.11 eV. The valence top has most weight on Np f, and the conduction bottom on Np f. No bands along a path were calculated for this cell of 36 atoms.

S10, an ordered state, has 36 atoms in the cell that was calculated.
Its relaxation, from the learned potential's structure, with the volume in Å³/atom, the pressure in GPa, the largest force in eV/Å and the energy in meV/atom above the last step's:
52.282 -0.59 0.327 +30.62
51.243 -0.59 0.322 +27.33
49.802 -0.51 0.302 +23.06
48.495 -0.41 0.274 +19.28
47.151 -0.30 0.187 +15.51
45.906 -0.21 0.134 +13.34
44.612 -0.04 0.119 +11.99
43.802 +0.07 0.124 +11.60
43.802 +0.07 0.105 +11.57
44.684 -0.04 0.125 +11.84
44.019 -0.02 0.106 +10.85
44.073 -0.05 0.108 +10.89
43.836 +0.01 0.095 +11.31
44.019 -0.03 0.061 +10.94
43.144 +0.08 0.133 +10.91
43.050 +0.10 0.096 +10.60
43.705 -0.03 0.129 +10.36
43.705 -0.05 0.135 +10.90
42.837 +0.07 0.109 +10.68
42.794 +0.04 0.092 +9.65
42.767 -0.01 0.110 +8.89
42.604 -0.07 0.115 +8.29
42.335 -0.09 0.168 +7.73
42.004 -0.14 0.183 +7.05
41.597 -0.12 0.217 +6.42
41.302 -0.14 0.203 +5.51
41.089 -0.18 0.263 +4.43
40.632 -0.11 0.170 +3.24
40.176 -0.09 0.132 +2.47
40.176 -0.12 0.140 +2.44
39.378 +0.03 0.223 +2.32
38.998 +0.15 0.064 +1.19
39.687 -0.03 0.084 +0.51
39.987 -0.08 0.085 +0.46
39.723 -0.04 0.086 0.00
The relaxation didn't finish. Its last structure:
P1; a 7.033, b 13.260, c 15.700, α 99.6, β 93.1, γ 96.6
K 0.191 0.085 0.479
K 0.869 0.668 0.445
K 0.245 0.094 0.129
Np 0.707 0.119 0.945
Np 0.079 0.357 0.323
Np 0.689 0.117 0.672
Np 0.311 0.836 0.278
Np 0.729 0.628 0.722
Br 0.362 0.005 0.919
Br 0.051 0.231 0.970
Br 0.830 0.978 0.032
Br 0.568 0.257 0.063
Br 0.031 0.233 0.686
Br 0.368 0.853 0.113
Br 0.374 0.246 0.335
Br 0.613 0.748 0.853
Br 0.554 0.007 0.332
Br 0.893 0.525 0.828
Br 0.882 0.192 0.222
Br 0.834 0.003 0.793
Br 0.845 0.505 0.591
Br 0.769 0.455 0.307
Br 0.252 0.829 0.448
Br 0.345 0.003 0.664
Br 0.410 0.503 0.713
Br 0.940 0.278 0.456
Br 0.589 0.717 0.284
Br 0.795 0.977 0.542
Br 0.225 0.420 0.188
Br 0.585 0.242 0.824
Br 0.025 0.955 0.276
Br 0.049 0.752 0.726
Br 0.565 0.729 0.613
Br 0.263 0.524 0.430
Br 0.057 0.672 0.228
Br 0.533 0.246 0.581
K has 7 to 9 Br at 3.19–3.81 Å; Np has 6 Br at 2.60–2.85 Å.
By those neighbours, the K polyhedra share corners and edges with one another and form isolated groups; the Np polyhedra share edges with one another and form isolated groups. All the bonds between cations and anions together form a three-dimensional network.

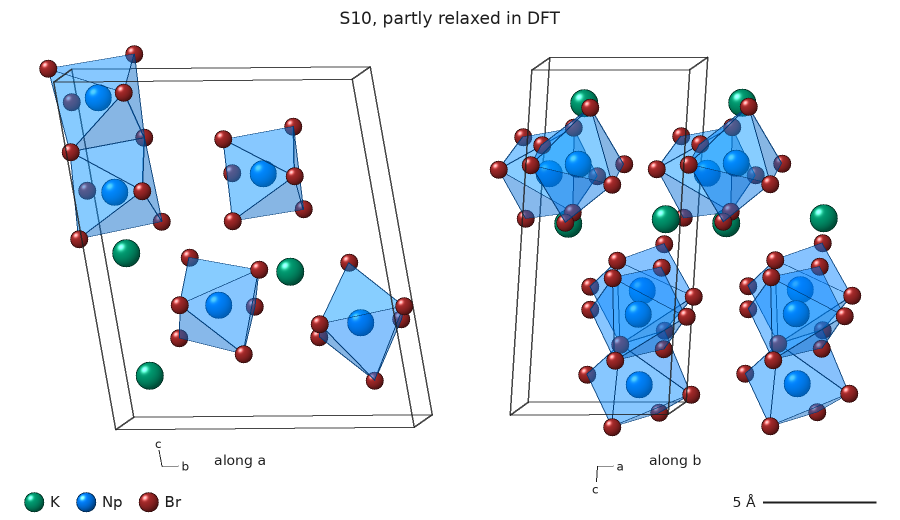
S10, partly relaxed in DFT, seen along a (left) and along b (right), with its conventional cell outlined. Polyhedra are drawn round Np, and the bonds of K are left out.

Volume 39.72 Å³/atom. Energy +17.1 meV/atom above DFT's lowest, where the learned potential had +1.1 above its own lowest of these.
On the final k-mesh, 3×2×2, the largest force is 0.112 eV/Å.
It is a metal, with 0.284 states per eV and atom at the Fermi level (0.284 up and 0.001 down), whose weight in the atoms' spheres is 71% Np f and 28% Br p.
The net moment's size is 10.00 μB for the 36 atoms, with Br -0.11 to -0.04 and Np 1.88 to 2.98 in the atoms' spheres.
The relaxation and the bands in r²SCAN+rVV10 took 12849 s on 60 CPU cores (AMD EPYC), not counting earlier runs of it.
The density of states per eV and atom, smeared by 0.1 eV, against the energy in eV from the Fermi level. An orbital's share counts only what lies in the atoms' spheres. Energies with no states are left out. Columns: total, Br p, Np d, Np f, up, down.
-3.8: 0.01 0.00 0.00 0.00 0.00 0.01
-3.6: 0.26 0.13 0.01 0.00 0.12 0.14
-3.4: 0.90 0.44 0.07 0.00 0.46 0.44
-3.2: 1.00 0.49 0.08 0.00 0.50 0.50
-3.0: 1.28 0.63 0.11 0.01 0.64 0.65
-2.8: 1.46 0.72 0.13 0.01 0.75 0.71
-2.6: 1.39 0.68 0.10 0.03 0.71 0.68
-2.4: 1.24 0.60 0.06 0.07 0.67 0.57
-2.2: 1.46 0.72 0.04 0.12 0.76 0.69
-2.0: 1.98 1.01 0.03 0.17 1.03 0.95
-1.8: 2.28 1.17 0.03 0.25 1.23 1.04
-1.6: 2.32 1.17 0.02 0.33 1.29 1.03
-1.4: 2.15 1.09 0.02 0.33 1.06 1.09
-1.2: 1.74 0.97 0.01 0.18 0.72 1.02
-1.0: 1.66 0.97 0.01 0.12 0.71 0.95
-0.8: 1.33 0.81 0.00 0.07 0.62 0.71
-0.6: 0.96 0.52 0.00 0.16 0.57 0.39
-0.4: 0.67 0.25 0.00 0.28 0.57 0.10
-0.2: 0.41 0.10 0.00 0.24 0.40 0.00
0.0: 0.32 0.08 0.00 0.20 0.32 0.00
0.2: 0.03 0.01 0.00 0.02 0.03 0.00
0.4: 0.12 0.03 0.00 0.07 0.12 0.00
0.6: 0.61 0.11 0.00 0.43 0.61 0.00
0.8: 0.40 0.07 0.00 0.28 0.35 0.05
1.0: 0.83 0.11 0.00 0.65 0.50 0.33
1.2: 0.59 0.06 0.00 0.49 0.54 0.05
1.4: 0.42 0.04 0.00 0.34 0.39 0.03
1.6: 1.06 0.09 0.00 0.90 0.51 0.56
1.8: 0.99 0.06 0.00 0.86 0.30 0.69
2.0: 0.26 0.01 0.00 0.24 0.02 0.25
2.2: 0.54 0.03 0.00 0.47 0.00 0.54
2.4: 0.75 0.06 0.00 0.63 0.00 0.75
2.6: 0.52 0.03 0.00 0.46 0.00 0.52
2.8: 0.28 0.01 0.00 0.26 0.00 0.28
3.0: 0.52 0.01 0.00 0.48 0.00 0.52
3.2: 0.27 0.01 0.00 0.25 0.00 0.27
3.4: 0.03 0.00 0.00 0.03 0.00 0.03
4.0: 0.03 0.00 0.01 0.00 0.03 0.00
4.2: 0.18 0.02 0.08 0.00 0.18 0.00
4.4: 0.52 0.05 0.26 0.00 0.52 0.00
4.6: 0.86 0.08 0.43 0.00 0.74 0.11
4.8: 0.95 0.09 0.47 0.00 0.53 0.42
5.0: 0.59 0.05 0.28 0.00 0.09 0.50
5.2: 0.62 0.05 0.29 0.00 0.00 0.61
5.4: 0.41 0.04 0.19 0.00 0.01 0.40
5.6: 0.06 0.00 0.02 0.00 0.01 0.05
5.8: 0.06 0.00 0.00 0.00 0.03 0.03
6.0: 0.09 0.01 0.00 0.00 0.05 0.05
6.2: 0.14 0.01 0.01 0.00 0.08 0.06
6.4: 0.22 0.02 0.02 0.00 0.13 0.10
6.6: 0.31 0.02 0.06 0.00 0.21 0.10
6.8: 0.40 0.03 0.07 0.00 0.21 0.19
7.0: 0.56 0.04 0.09 0.00 0.27 0.29
7.2: 0.62 0.04 0.09 0.00 0.31 0.31

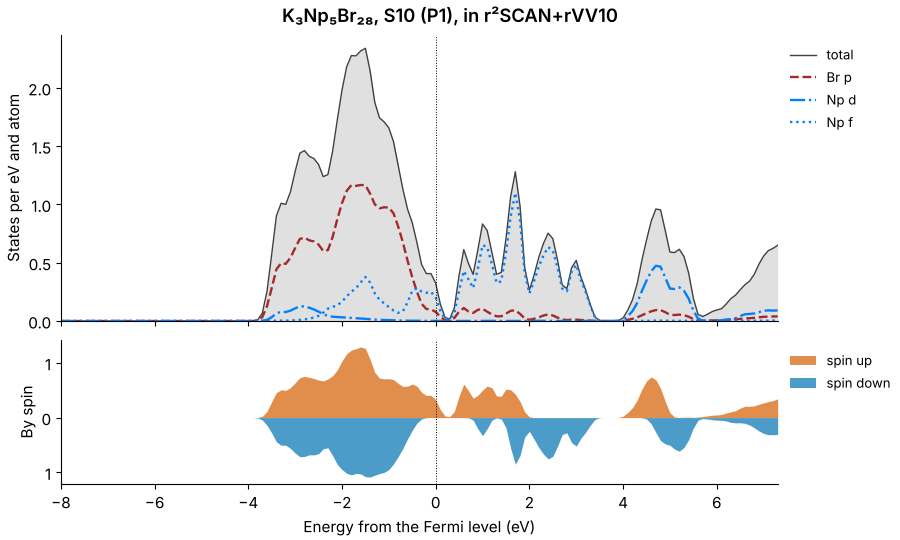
Density of states of S10, smeared by 0.1 eV. It is a metal. No bands along a path were calculated for this cell of 36 atoms.

S101, an ordered state, has 36 atoms in the cell that was calculated.
Its relaxation, from the learned potential's structure, with the volume in Å³/atom, the pressure in GPa, the largest force in eV/Å and the energy in meV/atom above the last step's:
49.281 -0.67 0.319 +47.21
48.302 -0.62 0.340 +43.68
46.879 -0.53 0.300 +38.34
45.815 -0.45 0.216 +33.98
44.769 -0.35 0.166 +30.20
44.769 -0.35 0.168 +30.29
43.880 -0.28 0.175 +28.00
42.583 -0.14 0.144 +24.87
41.506 -0.04 0.103 +22.72
40.655 +0.06 0.130 +21.23
39.855 +0.12 0.137 +20.15
39.093 +0.19 0.138 +20.26
38.705 +0.17 0.147 +20.07
39.405 -0.02 0.116 +19.15
39.560 0.00 0.167 +18.59
39.460 +0.02 0.158 +18.47
39.346 +0.01 0.155 +18.73
38.827 +0.04 0.131 +17.81
38.391 +0.06 0.141 +17.20
38.391 +0.07 0.150 +17.30
39.164 -0.07 0.161 +17.67
37.874 +0.11 0.093 +15.94
37.563 +0.14 0.076 +15.31
37.573 +0.09 0.118 +14.37
37.649 -0.01 0.133 +13.62
37.344 +0.03 0.136 +12.33
37.086 +0.04 0.169 +11.86
37.305 -0.01 0.142 +11.05
37.288 -0.06 0.188 +10.36
37.233 -0.12 0.182 +10.41
36.839 0.00 0.164 +9.69
36.742 +0.06 0.181 +9.17
36.544 +0.06 0.268 +8.92
36.442 +0.01 0.273 +7.71
36.371 -0.07 0.231 +6.80
36.406 -0.10 0.140 +5.03
36.205 -0.09 0.161 +3.88
36.138 -0.16 0.180 +2.97
36.138 -0.14 0.195 +3.13
35.420 +0.07 0.202 +3.07
35.586 +0.03 0.165 +1.34
35.693 -0.01 0.207 +0.47
35.772 -0.03 0.092 -0.01
35.814 -0.03 0.076 -0.43
35.725 +0.04 0.064 -0.41
35.648 +0.04 0.076 -0.40
35.453 +0.03 0.119 0.00
The relaxation didn't finish. Its last structure:
P1; a 6.995, b 12.647, c 15.540, α 74.7, β 89.8, γ 76.4
K 0.229 0.123 0.462
K 0.022 0.556 0.552
K 0.213 0.066 0.105
Np 0.764 0.056 0.928
Np 0.096 0.411 0.196
Np 0.646 0.173 0.643
Np 0.315 0.805 0.374
Np 0.696 0.615 0.792
Br 0.483 0.940 0.945
Br 0.022 0.190 0.906
Br 0.019 0.877 0.039
Br 0.628 0.138 0.068
Br 0.503 0.239 0.798
Br 0.451 0.811 0.212
Br 0.367 0.217 0.256
Br 0.747 0.773 0.653
Br 0.577 0.914 0.406
Br 0.351 0.739 0.808
Br 0.840 0.299 0.170
Br 0.909 0.993 0.771
Br 0.651 0.455 0.929
Br 0.833 0.601 0.137
Br 0.194 0.800 0.538
Br 0.786 0.091 0.504
Br 0.542 0.526 0.685
Br 0.971 0.396 0.358
Br 0.576 0.607 0.441
Br 0.919 0.298 0.624
Br 0.202 0.417 0.033
Br 0.387 0.039 0.668
Br 0.045 0.004 0.307
Br 0.855 0.705 0.896
Br 0.048 0.490 0.777
Br 0.358 0.517 0.220
Br 0.039 0.704 0.342
Br 0.387 0.345 0.524
K has 7 or 8 Br at 3.20–3.98 Å (uncounted ones from 3.85); Np has 6 Br at 2.59–2.88 Å.
By those neighbours, the K polyhedra share corners and edges with one another and form isolated groups; the Np polyhedra share edges with one another and form isolated groups. All the bonds between cations and anions together form a three-dimensional network.

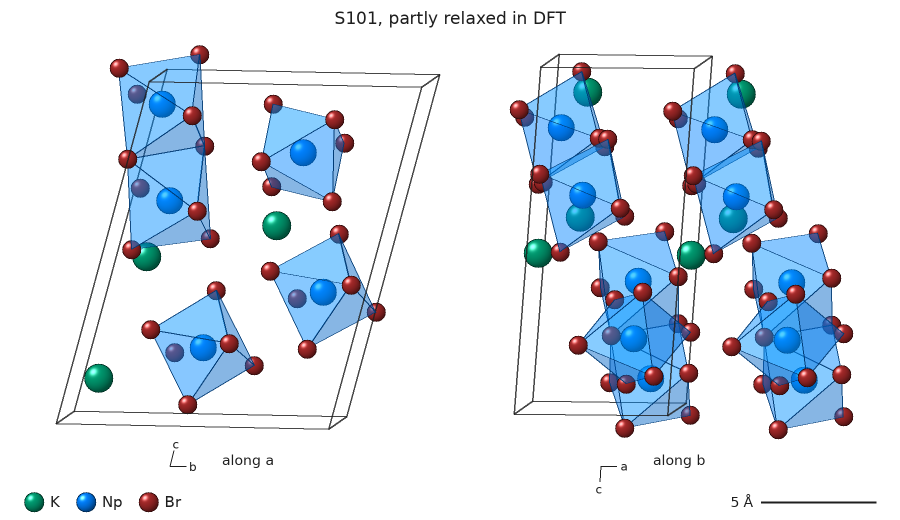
S101, partly relaxed in DFT, seen along a (left) and along b (right), with its conventional cell outlined. Polyhedra are drawn round Np, and the bonds of K are left out.

Volume 35.73 Å³/atom. Energy 0.0 meV/atom above DFT's lowest, where the learned potential had +3.3 above its own lowest of these.
On the final k-mesh, 3×2×2, the largest force is 0.086 eV/Å.
The gap is 0.17 eV, and the smallest direct one 0.19 eV.
The valence top lies at k = (0.000, 0.000, 0.500) in the calculated cell's axes in the up spin, and is 69% Np f and 30% Br p. Its inverse masses along x, y and z are 0.45, 0.06 and 0.01 per electron mass.
The conduction bottom lies at k = (0.333, 0.500, 0.500) in the calculated cell's axes in the up spin, and is 69% Np f and 28% Br p. Its inverse masses along x, y and z are -0.17, 0.02 and 0.02 per electron mass.
The net moment's size is 10.00 μB for the 36 atoms, with Br -0.12 to -0.03 and Np 1.88 to 3.15 in the atoms' spheres.
The relaxation and the bands in r²SCAN+rVV10 took 13299 s on 60 CPU cores (AMD EPYC), not counting earlier runs of it.
The bands nearest the valence top, in eV from it, for the up spin:
Γ: -0.70 -0.45 -0.34 -0.31 -0.19 -0.17 -0.13 0.00 0.24 0.28 0.37 0.41 0.44 0.45 0.49 0.49
X: -0.67 -0.46 -0.35 -0.28 -0.24 -0.19 -0.16 -0.08 0.17 0.30 0.33 0.37 0.39 0.43 0.45 0.52
Y: -0.70 -0.45 -0.34 -0.31 -0.19 -0.17 -0.13 0.00 0.24 0.28 0.37 0.41 0.43 0.46 0.49 0.50
Z: -0.68 -0.43 -0.34 -0.32 -0.20 -0.17 -0.13 -0.01 0.24 0.28 0.37 0.41 0.43 0.46 0.46 0.51
R_2: -0.65 -0.46 -0.36 -0.28 -0.24 -0.19 -0.16 -0.08 0.17 0.30 0.34 0.37 0.39 0.42 0.45 0.51
T_2: -0.70 -0.44 -0.34 -0.32 -0.20 -0.17 -0.13 -0.01 0.24 0.29 0.37 0.41 0.44 0.45 0.47 0.49
U_2: -0.66 -0.46 -0.36 -0.28 -0.24 -0.19 -0.16 -0.08 0.17 0.29 0.34 0.36 0.39 0.43 0.45 0.51
V_2: -0.66 -0.46 -0.36 -0.28 -0.24 -0.19 -0.16 -0.08 0.17 0.29 0.33 0.37 0.39 0.43 0.45 0.51
0.2 of the way from Γ to X: -0.69 -0.45 -0.34 -0.30 -0.20 -0.17 -0.14 -0.01 0.24 0.28 0.37 0.41 0.43 0.44 0.49 0.49
0.4 of the way from Γ to X: -0.68 -0.45 -0.34 -0.29 -0.20 -0.17 -0.15 -0.05 0.24 0.29 0.36 0.38 0.42 0.44 0.48 0.50
0.6 of the way from Γ to X: -0.67 -0.46 -0.34 -0.28 -0.21 -0.19 -0.14 -0.08 0.23 0.29 0.33 0.38 0.41 0.43 0.46 0.51
0.8 of the way from Γ to X: -0.67 -0.46 -0.35 -0.28 -0.24 -0.19 -0.15 -0.09 0.19 0.30 0.33 0.38 0.40 0.43 0.45 0.52
0.2 of the way from Y to Γ: -0.70 -0.45 -0.34 -0.31 -0.19 -0.17 -0.13 0.00 0.24 0.28 0.37 0.41 0.43 0.46 0.49 0.50
0.4 of the way from Y to Γ: -0.70 -0.45 -0.34 -0.31 -0.19 -0.17 -0.13 0.00 0.24 0.28 0.37 0.41 0.44 0.46 0.49 0.50
0.6 of the way from Y to Γ: -0.70 -0.45 -0.34 -0.31 -0.19 -0.17 -0.13 0.00 0.24 0.28 0.37 0.41 0.44 0.45 0.49 0.49
0.8 of the way from Y to Γ: -0.70 -0.45 -0.34 -0.31 -0.19 -0.17 -0.13 0.00 0.24 0.28 0.37 0.41 0.44 0.45 0.49 0.49
0.2 of the way from Γ to Z: -0.70 -0.45 -0.34 -0.31 -0.19 -0.17 -0.13 0.00 0.24 0.28 0.37 0.41 0.44 0.45 0.48 0.49
0.4 of the way from Γ to Z: -0.69 -0.44 -0.34 -0.31 -0.19 -0.17 -0.13 0.00 0.24 0.28 0.37 0.41 0.43 0.46 0.48 0.50
0.6 of the way from Γ to Z: -0.69 -0.44 -0.34 -0.31 -0.20 -0.17 -0.13 0.00 0.24 0.28 0.37 0.41 0.43 0.46 0.47 0.50
0.8 of the way from Γ to Z: -0.68 -0.43 -0.34 -0.31 -0.20 -0.17 -0.13 -0.01 0.24 0.28 0.37 0.41 0.43 0.46 0.47 0.51
0.2 of the way from R_2 to Γ: -0.65 -0.46 -0.36 -0.28 -0.23 -0.19 -0.15 -0.08 0.19 0.30 0.34 0.38 0.40 0.43 0.45 0.50
0.4 of the way from R_2 to Γ: -0.66 -0.46 -0.35 -0.28 -0.21 -0.19 -0.14 -0.08 0.22 0.30 0.34 0.38 0.41 0.43 0.46 0.50
0.6 of the way from R_2 to Γ: -0.67 -0.45 -0.34 -0.29 -0.20 -0.17 -0.15 -0.05 0.24 0.29 0.37 0.39 0.42 0.44 0.48 0.50
0.8 of the way from R_2 to Γ: -0.69 -0.45 -0.34 -0.30 -0.20 -0.17 -0.14 -0.01 0.24 0.28 0.37 0.41 0.43 0.44 0.48 0.49
0.2 of the way from Γ to T_2: -0.70 -0.45 -0.34 -0.31 -0.19 -0.17 -0.13 0.00 0.24 0.28 0.37 0.41 0.44 0.45 0.48 0.49
0.4 of the way from Γ to T_2: -0.69 -0.45 -0.34 -0.31 -0.19 -0.17 -0.13 0.00 0.24 0.28 0.37 0.41 0.44 0.45 0.48 0.49
0.6 of the way from Γ to T_2: -0.69 -0.44 -0.34 -0.31 -0.20 -0.17 -0.13 0.00 0.24 0.28 0.37 0.41 0.44 0.45 0.47 0.49
0.8 of the way from Γ to T_2: -0.70 -0.44 -0.34 -0.32 -0.20 -0.17 -0.13 0.00 0.24 0.29 0.37 0.41 0.44 0.45 0.47 0.49
0.2 of the way from U_2 to Γ: -0.65 -0.46 -0.36 -0.28 -0.23 -0.19 -0.15 -0.08 0.19 0.29 0.34 0.37 0.40 0.43 0.45 0.51
0.4 of the way from U_2 to Γ: -0.65 -0.46 -0.35 -0.28 -0.21 -0.19 -0.14 -0.08 0.23 0.29 0.34 0.38 0.41 0.43 0.46 0.51
0.6 of the way from U_2 to Γ: -0.67 -0.45 -0.34 -0.29 -0.20 -0.17 -0.15 -0.05 0.24 0.29 0.36 0.39 0.42 0.44 0.48 0.50
0.8 of the way from U_2 to Γ: -0.69 -0.45 -0.34 -0.30 -0.20 -0.17 -0.14 -0.01 0.24 0.28 0.37 0.41 0.43 0.45 0.49 0.49
0.2 of the way from Γ to V_2: -0.69 -0.45 -0.34 -0.30 -0.20 -0.17 -0.14 -0.01 0.24 0.28 0.37 0.41 0.43 0.44 0.49 0.49
0.4 of the way from Γ to V_2: -0.68 -0.45 -0.34 -0.29 -0.20 -0.17 -0.15 -0.05 0.24 0.29 0.36 0.38 0.42 0.44 0.48 0.50
0.6 of the way from Γ to V_2: -0.66 -0.46 -0.35 -0.28 -0.21 -0.19 -0.14 -0.08 0.22 0.29 0.33 0.38 0.41 0.43 0.46 0.51
0.8 of the way from Γ to V_2: -0.66 -0.46 -0.35 -0.28 -0.23 -0.19 -0.15 -0.09 0.19 0.29 0.33 0.38 0.40 0.43 0.44 0.51
The bands nearest the valence top, in eV from it, for the down spin:
Γ: -1.04 -0.97 -0.92 -0.90 -0.87 -0.80 -0.73 -0.67 0.80 0.81 0.83 0.92 0.93 0.97 1.41 1.45
X: -1.05 -0.98 -0.96 -0.90 -0.84 -0.80 -0.78 -0.64 0.79 0.81 0.85 0.94 0.95 0.97 1.42 1.43
Y: -1.03 -0.98 -0.96 -0.87 -0.86 -0.79 -0.74 -0.67 0.80 0.81 0.83 0.92 0.93 0.97 1.41 1.45
Z: -1.00 -0.98 -0.93 -0.92 -0.87 -0.78 -0.72 -0.67 0.80 0.81 0.83 0.92 0.93 0.98 1.40 1.45
R_2: -1.03 -1.00 -0.95 -0.90 -0.82 -0.80 -0.77 -0.63 0.79 0.81 0.85 0.93 0.94 0.97 1.42 1.43
T_2: -1.00 -0.99 -0.94 -0.89 -0.88 -0.78 -0.72 -0.67 0.80 0.81 0.83 0.92 0.93 0.98 1.40 1.45
U_2: -1.02 -1.00 -0.96 -0.89 -0.82 -0.79 -0.77 -0.63 0.79 0.81 0.85 0.93 0.94 0.97 1.42 1.42
V_2: -1.05 -0.99 -0.94 -0.91 -0.84 -0.80 -0.78 -0.64 0.79 0.81 0.85 0.94 0.95 0.97 1.41 1.42
0.2 of the way from Γ to X: -1.02 -0.97 -0.92 -0.89 -0.88 -0.82 -0.72 -0.66 0.80 0.81 0.83 0.92 0.93 0.97 1.41 1.45
0.4 of the way from Γ to X: -1.03 -0.97 -0.96 -0.91 -0.88 -0.82 -0.72 -0.63 0.80 0.82 0.82 0.93 0.94 0.96 1.41 1.45
0.6 of the way from Γ to X: -1.03 -0.98 -0.97 -0.91 -0.87 -0.81 -0.73 -0.62 0.80 0.82 0.83 0.93 0.95 0.96 1.41 1.44
0.8 of the way from Γ to X: -1.05 -0.98 -0.96 -0.90 -0.86 -0.80 -0.76 -0.63 0.79 0.81 0.84 0.94 0.95 0.97 1.41 1.43
0.2 of the way from Y to Γ: -1.03 -0.98 -0.96 -0.88 -0.86 -0.79 -0.74 -0.67 0.80 0.81 0.83 0.92 0.93 0.97 1.41 1.45
0.4 of the way from Y to Γ: -1.03 -0.97 -0.95 -0.88 -0.86 -0.79 -0.74 -0.67 0.80 0.81 0.83 0.92 0.93 0.97 1.41 1.45
0.6 of the way from Y to Γ: -1.04 -0.97 -0.94 -0.88 -0.87 -0.80 -0.73 -0.67 0.80 0.81 0.83 0.92 0.93 0.97 1.41 1.45
0.8 of the way from Y to Γ: -1.04 -0.97 -0.93 -0.89 -0.87 -0.80 -0.73 -0.67 0.80 0.81 0.83 0.92 0.93 0.97 1.41 1.45
0.2 of the way from Γ to Z: -1.04 -0.97 -0.93 -0.90 -0.87 -0.80 -0.73 -0.67 0.80 0.81 0.83 0.92 0.93 0.97 1.41 1.45
0.4 of the way from Γ to Z: -1.02 -0.97 -0.93 -0.90 -0.86 -0.79 -0.72 -0.67 0.80 0.81 0.83 0.92 0.93 0.97 1.41 1.45
0.6 of the way from Γ to Z: -1.01 -0.97 -0.94 -0.91 -0.86 -0.78 -0.72 -0.67 0.80 0.81 0.83 0.92 0.93 0.98 1.41 1.45
0.8 of the way from Γ to Z: -1.00 -0.97 -0.93 -0.92 -0.87 -0.78 -0.72 -0.67 0.80 0.81 0.83 0.92 0.93 0.98 1.40 1.45
0.2 of the way from R_2 to Γ: -1.03 -1.01 -0.96 -0.90 -0.85 -0.80 -0.75 -0.62 0.79 0.81 0.84 0.93 0.95 0.97 1.42 1.43
0.4 of the way from R_2 to Γ: -1.02 -1.01 -0.96 -0.92 -0.88 -0.81 -0.72 -0.62 0.80 0.82 0.83 0.93 0.95 0.96 1.42 1.45
0.6 of the way from R_2 to Γ: -1.03 -0.99 -0.95 -0.92 -0.89 -0.82 -0.71 -0.63 0.80 0.82 0.82 0.93 0.94 0.96 1.41 1.45
0.8 of the way from R_2 to Γ: -1.03 -0.98 -0.93 -0.90 -0.88 -0.82 -0.71 -0.65 0.80 0.81 0.83 0.92 0.93 0.97 1.41 1.45
0.2 of the way from Γ to T_2: -1.04 -0.97 -0.93 -0.89 -0.87 -0.79 -0.73 -0.67 0.80 0.81 0.83 0.92 0.93 0.97 1.41 1.45
0.4 of the way from Γ to T_2: -1.03 -0.97 -0.94 -0.89 -0.87 -0.79 -0.73 -0.67 0.80 0.81 0.83 0.92 0.93 0.97 1.41 1.45
0.6 of the way from Γ to T_2: -1.01 -0.97 -0.95 -0.89 -0.87 -0.78 -0.72 -0.67 0.80 0.81 0.83 0.92 0.93 0.98 1.41 1.45
0.8 of the way from Γ to T_2: -1.00 -0.98 -0.95 -0.89 -0.87 -0.78 -0.72 -0.67 0.80 0.81 0.83 0.92 0.93 0.98 1.40 1.45
0.2 of the way from U_2 to Γ: -1.02 -1.00 -0.96 -0.90 -0.84 -0.80 -0.75 -0.62 0.79 0.81 0.84 0.93 0.95 0.97 1.42 1.43
0.4 of the way from U_2 to Γ: -1.01 -1.00 -0.96 -0.90 -0.89 -0.81 -0.72 -0.61 0.80 0.82 0.83 0.93 0.95 0.95 1.42 1.45
0.6 of the way from U_2 to Γ: -1.02 -0.98 -0.95 -0.91 -0.89 -0.83 -0.71 -0.63 0.80 0.82 0.82 0.93 0.94 0.96 1.41 1.45
0.8 of the way from U_2 to Γ: -1.03 -0.98 -0.93 -0.90 -0.88 -0.82 -0.71 -0.66 0.80 0.81 0.83 0.92 0.93 0.97 1.41 1.45
0.2 of the way from Γ to V_2: -1.03 -0.97 -0.93 -0.89 -0.88 -0.82 -0.72 -0.66 0.80 0.81 0.83 0.92 0.93 0.97 1.41 1.45
0.4 of the way from Γ to V_2: -1.02 -0.98 -0.96 -0.90 -0.89 -0.82 -0.71 -0.63 0.80 0.82 0.82 0.93 0.94 0.96 1.41 1.45
0.6 of the way from Γ to V_2: -1.03 -0.99 -0.97 -0.90 -0.88 -0.81 -0.73 -0.62 0.80 0.82 0.83 0.93 0.95 0.96 1.41 1.44
0.8 of the way from Γ to V_2: -1.04 -0.99 -0.95 -0.91 -0.86 -0.81 -0.76 -0.63 0.79 0.81 0.84 0.94 0.95 0.97 1.41 1.43
The density of states per eV and atom, smeared by 0.1 eV, against the energy in eV from the valence top. An orbital's share counts only what lies in the atoms' spheres. Energies with no states are left out. Columns: total, K d, Br p, Br d, Np d, Np f, up, down.
-4.0: 0.17 0.00 0.08 0.00 0.01 0.00 0.06 0.11
-3.8: 0.69 0.00 0.34 0.00 0.06 0.00 0.32 0.38
-3.6: 0.90 0.00 0.45 0.00 0.09 0.00 0.48 0.43
-3.4: 1.06 0.00 0.51 0.00 0.07 0.00 0.55 0.51
-3.2: 1.15 0.00 0.56 0.00 0.09 0.01 0.58 0.57
-3.0: 1.37 0.00 0.67 0.00 0.10 0.03 0.71 0.66
-2.8: 1.32 0.00 0.65 0.00 0.07 0.06 0.68 0.64
-2.6: 1.48 0.00 0.73 0.00 0.05 0.11 0.78 0.70
-2.4: 1.66 0.00 0.83 0.00 0.04 0.14 0.85 0.81
-2.2: 1.71 0.00 0.87 0.00 0.03 0.15 0.88 0.82
-2.0: 2.08 0.00 1.07 0.00 0.03 0.20 1.14 0.94
-1.8: 2.08 0.00 1.07 0.00 0.02 0.27 1.10 0.99
-1.6: 1.88 0.00 0.93 0.00 0.02 0.33 0.95 0.93
-1.4: 1.74 0.00 0.95 0.00 0.01 0.21 0.78 0.96
-1.2: 1.71 0.00 1.00 0.00 0.01 0.13 0.83 0.87
-1.0: 1.43 0.00 0.85 0.00 0.01 0.09 0.72 0.71
-0.8: 1.01 0.00 0.58 0.00 0.00 0.11 0.52 0.49
-0.6: 0.34 0.00 0.18 0.00 0.00 0.07 0.19 0.15
-0.4: 0.30 0.00 0.06 0.00 0.00 0.20 0.29 0.00
-0.2: 0.46 0.00 0.09 0.00 0.00 0.32 0.46 0.00
0.0: 0.19 0.00 0.04 0.00 0.00 0.12 0.19 0.00
0.2: 0.27 0.00 0.06 0.00 0.00 0.17 0.27 0.00
0.4: 0.75 0.00 0.13 0.00 0.00 0.53 0.75 0.00
0.6: 0.81 0.00 0.14 0.00 0.00 0.58 0.78 0.04
0.8: 0.74 0.00 0.07 0.00 0.00 0.62 0.30 0.44
1.0: 0.46 0.00 0.03 0.00 0.00 0.40 0.12 0.34
1.2: 0.09 0.00 0.01 0.00 0.00 0.07 0.04 0.04
1.4: 0.76 0.00 0.06 0.00 0.00 0.64 0.21 0.55
1.6: 1.21 0.00 0.11 0.01 0.00 1.00 0.48 0.72
1.8: 0.61 0.00 0.04 0.00 0.00 0.53 0.44 0.17
2.0: 0.37 0.00 0.02 0.00 0.00 0.32 0.07 0.29
2.2: 0.37 0.00 0.01 0.00 0.00 0.34 0.00 0.37
2.4: 0.28 0.00 0.01 0.00 0.00 0.25 0.00 0.28
2.6: 0.39 0.00 0.02 0.00 0.00 0.34 0.00 0.39
2.8: 0.37 0.00 0.02 0.00 0.00 0.32 0.00 0.37
3.0: 0.02 0.00 0.00 0.00 0.00 0.02 0.00 0.02
3.2: 0.25 0.00 0.00 0.00 0.00 0.23 0.00 0.25
3.4: 0.52 0.00 0.01 0.00 0.00 0.48 0.00 0.52
3.6: 0.07 0.00 0.00 0.00 0.00 0.06 0.00 0.06
3.8: 0.04 0.00 0.00 0.00 0.02 0.00 0.04 0.00
4.0: 0.26 0.00 0.02 0.01 0.12 0.00 0.26 0.00
4.2: 0.53 0.00 0.05 0.03 0.26 0.00 0.52 0.01
4.4: 0.87 0.00 0.09 0.04 0.43 0.00 0.69 0.19
4.6: 0.82 0.00 0.08 0.04 0.39 0.01 0.35 0.47
4.8: 0.79 0.00 0.08 0.04 0.38 0.00 0.21 0.58
5.0: 0.44 0.00 0.04 0.02 0.19 0.00 0.03 0.41
5.2: 0.26 0.00 0.02 0.01 0.08 0.00 0.05 0.21
5.4: 0.25 0.00 0.02 0.01 0.12 0.00 0.00 0.25
5.6: 0.05 0.00 0.00 0.00 0.02 0.00 0.00 0.05
6.0: 0.01 0.00 0.00 0.00 0.00 0.00 0.01 0.00
6.2: 0.13 0.00 0.01 0.00 0.02 0.00 0.10 0.03
6.4: 0.31 0.00 0.02 0.01 0.04 0.00 0.16 0.15
6.6: 0.41 0.01 0.03 0.02 0.08 0.00 0.28 0.13
6.8: 0.58 0.01 0.04 0.03 0.09 0.00 0.26 0.31
7.0: 0.65 0.03 0.04 0.04 0.09 0.00 0.32 0.34
7.2: 0.79 0.04 0.06 0.05 0.10 0.01 0.46 0.33
7.4: 0.93 0.06 0.06 0.06 0.12 0.01 0.43 0.50
7.6: 0.99 0.06 0.06 0.07 0.14 0.01 0.53 0.46
7.8: 0.97 0.07 0.07 0.07 0.14 0.01 0.47 0.50
8.0: 1.09 0.11 0.07 0.08 0.12 0.01 0.53 0.56
8.2: 1.10 0.11 0.08 0.08 0.10 0.01 0.54 0.56
8.4: 1.03 0.12 0.08 0.07 0.08 0.01 0.50 0.53
8.6: 0.84 0.10 0.06 0.06 0.06 0.01 0.40 0.44
8.8: 0.94 0.11 0.08 0.07 0.05 0.01 0.49 0.45

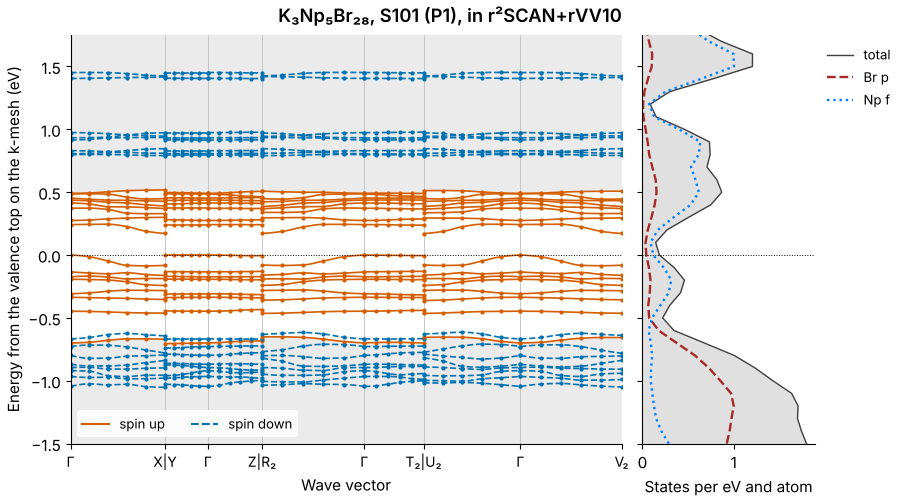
Bands and density of states of S101, in its cell of 36 atoms. The gap is 0.17 eV and indirect. The valence top lies at k = (0.00, 0.00, 0.50) in the calculated cell's axes with most weight on Np f, and the conduction bottom at k = (0.33, 0.50, 0.50) in the calculated cell's axes with most on Np f. Dots are calculated levels and lines join them in order of energy; only 16 bands round the valence top were kept for each spin, and any others lie in the grey areas.

S15, an ordered state, has 36 atoms in the cell that was calculated.
Its relaxation, from the learned potential's structure, with the volume in Å³/atom, the pressure in GPa, the largest force in eV/Å and the energy in meV/atom above the last step's:
51.767 -0.61 0.324 +34.00
50.738 -0.59 0.318 +30.70
49.082 -0.49 0.323 +24.01
47.657 -0.40 0.288 +20.31
46.505 -0.32 0.233 +17.68
45.491 -0.22 0.220 +15.59
44.818 -0.17 0.150 +13.72
44.080 -0.11 0.118 +12.09
44.080 -0.08 0.096 +12.10
43.204 -0.02 0.136 +11.43
41.899 +0.19 0.111 +11.18
41.396 +0.20 0.107 +10.09
40.955 +0.22 0.089 +9.23
40.808 +0.14 0.130 +8.15
40.877 +0.10 0.137 +7.08
40.892 +0.04 0.145 +6.48
40.916 -0.06 0.191 +5.97
41.001 -0.07 0.203 +5.11
41.001 -0.10 0.179 +5.33
40.186 +0.04 0.177 +5.04
40.277 +0.01 0.102 +2.98
40.353 0.00 0.094 +2.17
40.472 -0.05 0.104 +1.78
40.472 -0.06 0.097 +2.30
39.668 +0.08 0.095 +2.22
39.923 +0.04 0.083 +1.36
40.006 -0.01 0.097 +1.07
39.990 -0.07 0.189 +0.74
39.994 -0.14 0.185 +0.75
39.921 -0.19 0.318 +1.16
39.917 -0.15 0.172 +0.30
39.349 +0.05 0.178 +0.12
39.360 -0.01 0.065 -0.55
39.218 -0.03 0.075 -0.85
39.037 +0.01 0.082 -0.99
38.995 +0.02 0.092 -1.09
38.940 +0.02 0.132 -0.69
38.901 +0.02 0.182 0.00
The relaxation didn't finish. Its last structure:
P1; a 7.172, b 13.529, c 14.897, α 102.7, β 91.6, γ 94.8
K 0.172 0.109 0.467
K 0.848 0.710 0.433
K 0.238 0.100 0.141
Np 0.709 0.114 0.953
Np 0.099 0.382 0.345
Np 0.705 0.099 0.666
Np 0.290 0.832 0.257
Np 0.700 0.616 0.723
Br 0.372 0.009 0.922
Br 0.053 0.211 0.969
Br 0.815 0.988 0.056
Br 0.589 0.253 0.091
Br 0.596 0.233 0.828
Br 0.301 0.839 0.081
Br 0.402 0.278 0.345
Br 0.517 0.755 0.669
Br 0.507 0.010 0.303
Br 0.395 0.547 0.790
Br 0.901 0.200 0.288
Br 0.834 0.986 0.792
Br 0.880 0.473 0.770
Br 0.782 0.471 0.331
Br 0.275 0.835 0.439
Br 0.820 0.955 0.524
Br 0.607 0.493 0.565
Br 0.059 0.370 0.519
Br 0.587 0.724 0.245
Br 0.044 0.205 0.688
Br 0.164 0.393 0.175
Br 0.361 0.001 0.656
Br 0.988 0.937 0.276
Br 0.793 0.737 0.882
Br 0.004 0.687 0.652
Br 0.290 0.563 0.408
Br 0.059 0.664 0.216
Br 0.588 0.217 0.556
K has 7 or 10 Br at 3.25–3.97 Å; Np has 6 Br at 2.60–2.86 Å.
By those neighbours, the K polyhedra share edges and faces with one another and form isolated groups; the Np polyhedra share edges with one another and form isolated groups. All the bonds between cations and anions together form a three-dimensional network.

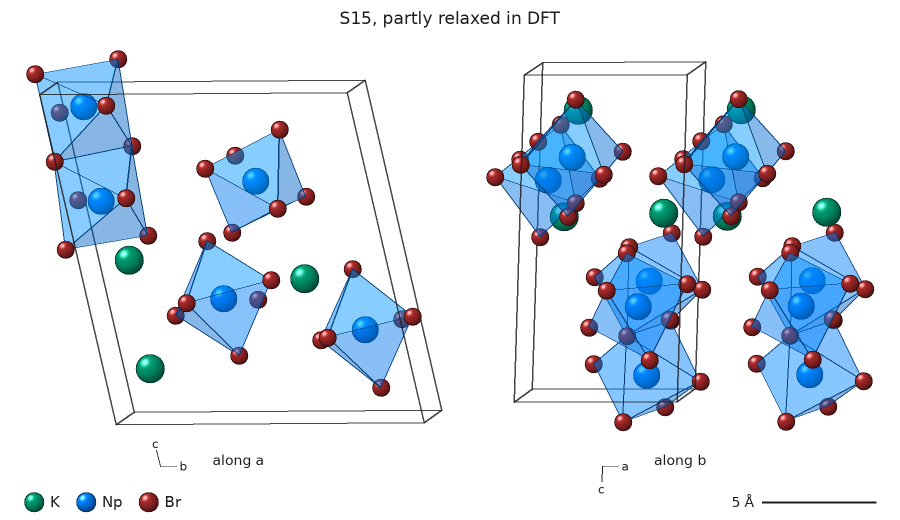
S15, partly relaxed in DFT, seen along a (left) and along b (right), with its conventional cell outlined. Polyhedra are drawn round Np, and the bonds of K are left out.

Volume 38.99 Å³/atom. Energy +15.0 meV/atom above DFT's lowest, where the learned potential had +1.6 above its own lowest of these.
On the final k-mesh, 3×2×2, the largest force is 0.081 eV/Å.
It is a metal, with 0.285 states per eV and atom at the Fermi level (0.285 up and 0.000 down), whose weight in the atoms' spheres is 71% Np f and 28% Br p.
The net moment's size is 10.00 μB for the 36 atoms, with Br -0.12 to -0.03 and Np 1.87 to 3.03 in the atoms' spheres.
The relaxation and the bands in r²SCAN+rVV10 took 24583 s on 60 CPU cores (AMD EPYC), not counting earlier runs of it.
The density of states per eV and atom, smeared by 0.1 eV, against the energy in eV from the Fermi level. An orbital's share counts only what lies in the atoms' spheres. Energies with no states are left out. Columns: total, Br p, Np d, Np f, up, down.
-3.6: 0.19 0.10 0.01 0.00 0.09 0.11
-3.4: 0.93 0.45 0.06 0.00 0.47 0.46
-3.2: 1.17 0.57 0.09 0.00 0.57 0.60
-3.0: 1.36 0.67 0.12 0.01 0.68 0.68
-2.8: 1.48 0.73 0.12 0.01 0.76 0.72
-2.6: 1.43 0.70 0.10 0.02 0.72 0.71
-2.4: 1.03 0.51 0.05 0.05 0.55 0.49
-2.2: 1.48 0.73 0.03 0.12 0.82 0.66
-2.0: 1.98 1.00 0.03 0.18 1.04 0.94
-1.8: 2.28 1.17 0.03 0.25 1.23 1.06
-1.6: 2.33 1.20 0.02 0.29 1.25 1.08
-1.4: 2.11 1.08 0.02 0.34 1.07 1.04
-1.2: 1.69 0.91 0.01 0.23 0.70 0.99
-1.0: 1.57 0.93 0.01 0.11 0.64 0.94
-0.8: 1.47 0.90 0.01 0.08 0.74 0.74
-0.6: 1.05 0.58 0.00 0.17 0.61 0.44
-0.4: 0.51 0.16 0.00 0.25 0.47 0.04
-0.2: 0.46 0.11 0.00 0.29 0.46 0.00
0.0: 0.31 0.08 0.00 0.19 0.31 0.00
0.2: 0.04 0.01 0.00 0.02 0.04 0.00
0.4: 0.02 0.00 0.00 0.01 0.02 0.00
0.6: 0.34 0.07 0.00 0.22 0.34 0.00
0.8: 0.75 0.14 0.00 0.53 0.75 0.00
1.0: 0.70 0.10 0.00 0.54 0.54 0.16
1.2: 0.68 0.06 0.00 0.58 0.44 0.24
1.4: 0.31 0.03 0.00 0.25 0.29 0.02
1.6: 1.07 0.08 0.00 0.91 0.63 0.44
1.8: 1.02 0.08 0.00 0.87 0.31 0.72
2.0: 0.39 0.02 0.00 0.35 0.02 0.37
2.2: 0.57 0.04 0.00 0.48 0.00 0.56
2.4: 0.68 0.04 0.00 0.58 0.00 0.68
2.6: 0.55 0.03 0.00 0.48 0.00 0.55
2.8: 0.29 0.01 0.00 0.27 0.00 0.29
3.0: 0.35 0.01 0.00 0.33 0.00 0.35
3.2: 0.35 0.01 0.00 0.33 0.00 0.35
3.4: 0.10 0.00 0.00 0.09 0.00 0.10
4.0: 0.08 0.01 0.04 0.00 0.08 0.00
4.2: 0.11 0.01 0.05 0.00 0.11 0.00
4.4: 0.44 0.04 0.22 0.00 0.44 0.01
4.6: 0.90 0.09 0.44 0.01 0.79 0.11
4.8: 0.87 0.09 0.43 0.00 0.56 0.31
5.0: 0.77 0.07 0.36 0.00 0.10 0.66
5.2: 0.59 0.06 0.28 0.00 0.01 0.59
5.4: 0.32 0.03 0.15 0.00 0.01 0.32
5.6: 0.13 0.01 0.05 0.00 0.01 0.11
5.8: 0.07 0.00 0.00 0.00 0.03 0.03
6.0: 0.09 0.01 0.00 0.00 0.05 0.05
6.2: 0.15 0.01 0.01 0.00 0.09 0.06
6.4: 0.20 0.01 0.02 0.00 0.11 0.10
6.6: 0.30 0.02 0.04 0.00 0.19 0.11
6.8: 0.42 0.03 0.07 0.00 0.25 0.17
7.0: 0.52 0.03 0.08 0.00 0.26 0.26
7.2: 0.68 0.04 0.09 0.00 0.35 0.33

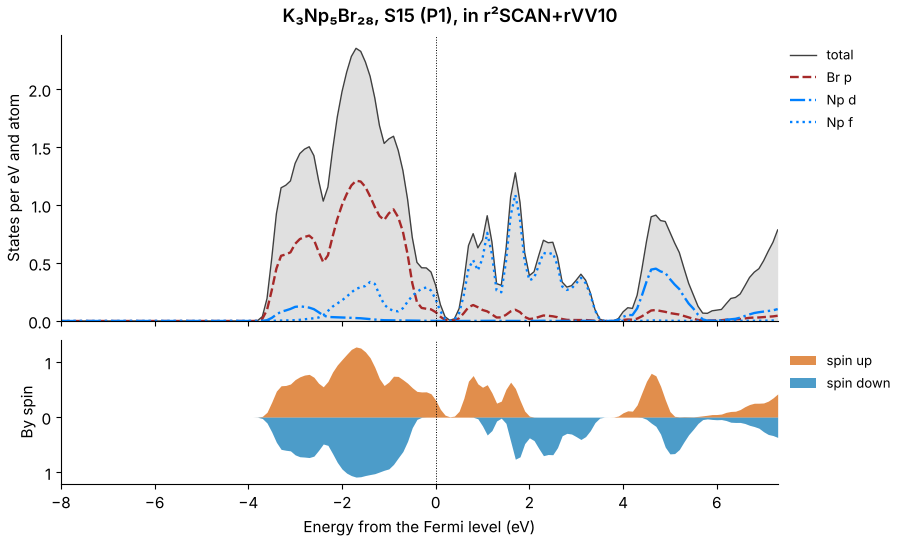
Density of states of S15, smeared by 0.1 eV. It is a metal. No bands along a path were calculated for this cell of 36 atoms.

S2, an ordered state, has 36 atoms in the cell that was calculated.
Its relaxation, from the learned potential's structure, with the volume in Å³/atom, the pressure in GPa, the largest force in eV/Å and the energy in meV/atom above the last step's:
51.525 -0.60 0.294 +24.37
50.501 -0.58 0.281 +20.89
49.015 -0.53 0.253 +16.22
47.667 -0.45 0.223 +12.50
46.445 -0.39 0.205 +9.35
45.144 -0.29 0.207 +6.09
43.856 -0.18 0.179 +3.51
42.673 -0.06 0.238 +1.61
41.651 +0.13 0.161 +1.69
42.097 +0.06 0.139 +0.94
42.282 +0.01 0.054 +0.54
42.282 -0.01 0.219 +3.77
43.133 -0.13 0.194 +3.95
42.294 +0.04 0.139 +2.20
42.294 +0.10 0.221 +1.09
43.145 -0.01 0.216 +1.31
42.244 +0.03 0.149 +0.17
42.282 +0.02 0.110 +0.38
42.585 -0.02 0.174 +0.05
42.591 -0.02 0.112 0.00
The relaxation didn't finish. Its last structure:
P1; a 7.091, b 13.874, c 15.606, α 89.7, β 89.3, γ 87.1
K 0.203 0.921 0.494
K 0.126 0.389 0.510
K 0.210 0.910 0.864
Np 0.674 0.886 0.044
Np 0.167 0.648 0.680
Np 0.680 0.898 0.316
Np 0.209 0.154 0.684
Np 0.691 0.400 0.316
Br 0.345 0.990 0.055
Br 0.008 0.788 0.041
Br 0.775 0.000 0.914
Br 0.521 0.754 0.945
Br 0.553 0.774 0.186
Br 0.528 0.048 0.679
Br 0.413 0.789 0.685
Br 0.528 0.256 0.246
Br 0.220 0.158 0.508
Br 0.757 0.476 0.166
Br 0.940 0.738 0.795
Br 0.817 0.007 0.174
Br 0.853 0.544 0.390
Br 0.918 0.511 0.670
Br 0.880 0.252 0.682
Br 0.790 0.023 0.436
Br 0.369 0.501 0.325
Br 0.969 0.738 0.556
Br 0.387 0.320 0.681
Br 0.013 0.796 0.318
Br 0.356 0.557 0.802
Br 0.350 0.003 0.305
Br 0.017 0.991 0.681
Br 0.015 0.298 0.309
Br 0.633 0.324 0.468
Br 0.397 0.562 0.563
Br 0.209 0.150 0.855
Br 0.532 0.772 0.427
K has 8 or 10 Br at 3.21–3.78 Å; Np has 6 Br at 2.60–2.87 Å.
By those neighbours, the K polyhedra share corners and edges with one another and form chains; the Np polyhedra share edges with one another and form isolated groups. All the bonds between cations and anions together form a three-dimensional network.

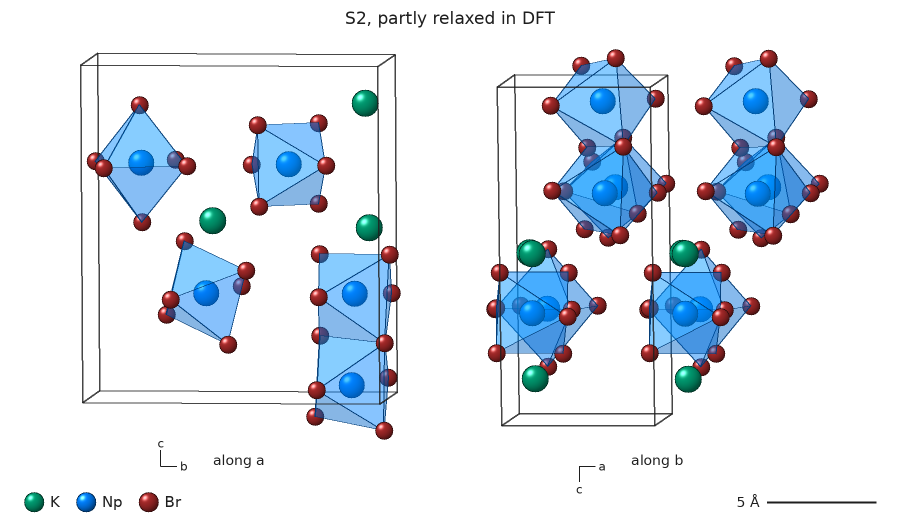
S2, partly relaxed in DFT, seen along a (left) and along b (right), with its conventional cell outlined. Polyhedra are drawn round Np, and the bonds of K are left out.

Volume 42.59 Å³/atom. Energy +23.4 meV/atom above DFT's lowest, where the learned potential had +0.1 above its own lowest of these.
On the final k-mesh, 3×2×2, the largest force is 0.083 eV/Å.
It is a metal, with 0.356 states per eV and atom at the Fermi level (0.356 up and 0.000 down), whose weight in the atoms' spheres is 73% Np f and 26% Br p.
The net moment's size is 10.00 μB for the 36 atoms, with Br -0.12 to -0.04 and Np 1.91 to 3.01 in the atoms' spheres.
The relaxation and the bands in r²SCAN+rVV10 took 15617 s on 60 CPU cores (AMD EPYC), not counting earlier runs of it.
The density of states per eV and atom, smeared by 0.1 eV, against the energy in eV from the Fermi level. An orbital's share counts only what lies in the atoms' spheres. Energies with no states are left out. Columns: total, Br p, Np d, Np f, up, down.
-4.0: 0.04 0.02 0.00 0.00 0.01 0.03
-3.8: 0.29 0.15 0.02 0.00 0.11 0.18
-3.6: 0.46 0.23 0.06 0.00 0.25 0.21
-3.4: 0.63 0.30 0.04 0.00 0.36 0.27
-3.2: 1.08 0.52 0.06 0.01 0.52 0.56
-3.0: 1.07 0.53 0.09 0.01 0.53 0.54
-2.8: 1.35 0.66 0.12 0.03 0.71 0.64
-2.6: 1.67 0.81 0.10 0.09 0.89 0.79
-2.4: 1.58 0.79 0.06 0.09 0.77 0.81
-2.2: 1.58 0.81 0.04 0.11 0.78 0.79
-2.0: 1.65 0.84 0.03 0.14 0.89 0.76
-1.8: 2.06 1.00 0.02 0.29 1.20 0.86
-1.6: 2.35 1.18 0.02 0.34 1.30 1.06
-1.4: 2.34 1.28 0.02 0.24 1.08 1.26
-1.2: 1.78 0.99 0.01 0.18 0.81 0.97
-1.0: 1.27 0.73 0.01 0.11 0.53 0.75
-0.8: 1.30 0.79 0.00 0.07 0.56 0.74
-0.6: 1.04 0.58 0.00 0.14 0.60 0.43
-0.4: 0.50 0.16 0.00 0.25 0.47 0.03
-0.2: 0.47 0.11 0.00 0.29 0.47 0.00
0.0: 0.35 0.08 0.00 0.22 0.35 0.00
0.2: 0.30 0.07 0.00 0.19 0.30 0.00
0.4: 0.50 0.08 0.00 0.36 0.50 0.00
0.6: 0.16 0.02 0.00 0.13 0.07 0.09
0.8: 0.51 0.06 0.00 0.40 0.20 0.31
1.0: 0.50 0.08 0.00 0.36 0.47 0.02
1.2: 0.60 0.06 0.00 0.49 0.54 0.06
1.4: 0.73 0.07 0.00 0.59 0.33 0.40
1.6: 0.92 0.07 0.00 0.78 0.61 0.31
1.8: 0.76 0.05 0.00 0.67 0.30 0.46
2.0: 0.31 0.01 0.00 0.28 0.02 0.29
2.2: 0.50 0.03 0.00 0.43 0.00 0.50
2.4: 0.70 0.05 0.00 0.59 0.00 0.70
2.6: 0.64 0.04 0.00 0.56 0.00 0.64
2.8: 0.26 0.01 0.00 0.24 0.00 0.26
3.0: 0.39 0.01 0.00 0.36 0.00 0.39
3.2: 0.33 0.01 0.00 0.31 0.00 0.33
3.4: 0.10 0.00 0.00 0.09 0.00 0.10
4.0: 0.13 0.01 0.06 0.00 0.13 0.00
4.2: 0.40 0.04 0.19 0.00 0.40 0.00
4.4: 0.40 0.04 0.19 0.00 0.30 0.10
4.6: 0.87 0.08 0.42 0.00 0.53 0.34
4.8: 0.79 0.08 0.39 0.00 0.59 0.20
5.0: 0.50 0.04 0.24 0.00 0.14 0.35
5.2: 0.60 0.05 0.28 0.00 0.00 0.59
5.4: 0.38 0.03 0.18 0.00 0.01 0.37
5.6: 0.15 0.01 0.07 0.00 0.01 0.14
5.8: 0.07 0.00 0.00 0.00 0.03 0.04
6.0: 0.08 0.00 0.00 0.00 0.05 0.04
6.2: 0.15 0.01 0.01 0.00 0.08 0.07
6.4: 0.22 0.01 0.02 0.00 0.12 0.10
6.6: 0.28 0.02 0.04 0.00 0.17 0.12
6.8: 0.45 0.03 0.07 0.00 0.27 0.18
7.0: 0.56 0.03 0.09 0.00 0.30 0.26
7.2: 0.68 0.04 0.10 0.00 0.32 0.36

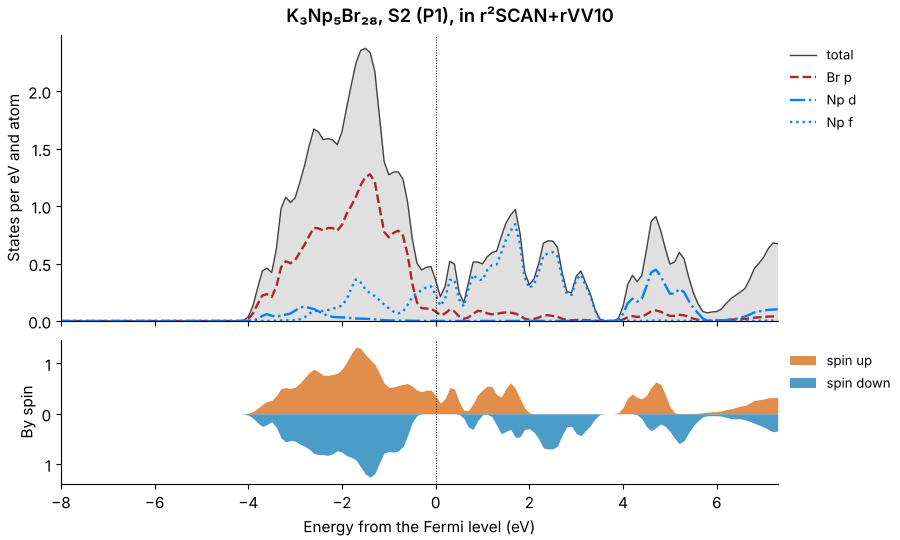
Density of states of S2, smeared by 0.1 eV. It is a metal. No bands along a path were calculated for this cell of 36 atoms.

S3, an ordered state, has 36 atoms in the cell that was calculated.
The relaxation didn't finish. Its last structure:
P1; a 6.871, b 13.483, c 16.051, α 88.9, β 88.8, γ 89.4
K 0.817 0.906 0.489
K 0.857 0.418 0.507
K 0.804 0.893 0.126
Np 0.294 0.900 0.940
Np 0.807 0.633 0.311
Np 0.310 0.892 0.675
Np 0.774 0.157 0.298
Np 0.344 0.375 0.697
Br 0.619 0.009 0.935
Br 0.972 0.789 0.944
Br 0.130 0.033 0.043
Br 0.443 0.779 0.057
Br 0.457 0.777 0.811
Br 0.014 0.244 0.191
Br 0.592 0.802 0.309
Br 0.496 0.234 0.787
Br 0.003 0.993 0.296
Br 0.205 0.459 0.830
Br 0.075 0.718 0.212
Br 0.139 0.012 0.803
Br 0.200 0.524 0.608
Br 0.035 0.472 0.319
Br 0.526 0.071 0.407
Br 0.160 0.026 0.566
Br 0.663 0.481 0.705
Br 0.007 0.692 0.445
Br 0.555 0.091 0.176
Br 0.984 0.782 0.674
Br 0.620 0.565 0.184
Br 0.636 0.003 0.672
Br 0.998 0.217 0.424
Br 0.025 0.272 0.682
Br 0.471 0.286 0.561
Br 0.534 0.554 0.414
Br 0.547 0.316 0.307
Br 0.470 0.766 0.562
K has 7 or 8 Br at 3.16–3.66 Å; Np has 6 Br at 2.59–2.87 Å.
By those neighbours, the K polyhedra share edges with one another and form isolated groups; the Np polyhedra share edges with one another and form isolated groups. All the bonds between cations and anions together form a three-dimensional network.
Volume 41.29 Å³/atom. Energy +24.5 meV/atom above DFT's lowest, where the learned potential had +0.2 above its own lowest of these.
On the final k-mesh, 3×2×2, the largest force is 0.085 eV/Å.
It is a metal, with 0.413 states per eV and atom at the Fermi level (0.413 up and 0.000 down), whose weight in the atoms' spheres is 74% Np f and 26% Br p.
The net moment's size is 10.00 μB for the 36 atoms, with Br -0.12 to -0.04 and Np 1.93 to 3.03 in the atoms' spheres.
The relaxation and the bands in r²SCAN+rVV10 took 22252 s on 60 CPU cores (AMD EPYC), not counting earlier runs of it.

S39, an ordered state, has 36 atoms in the cell that was calculated.
Its relaxation, from the learned potential's structure, with the volume in Å³/atom, the pressure in GPa, the largest force in eV/Å and the energy in meV/atom above the last step's:
45.579 -0.76 0.274 +31.78
44.673 -0.73 0.302 +27.78
43.426 -0.65 0.282 +22.40
42.287 -0.59 0.256 +17.52
41.169 -0.50 0.226 +12.94
39.953 -0.40 0.206 +8.43
38.768 -0.25 0.191 +5.06
37.720 -0.08 0.168 +2.05
36.844 +0.10 0.106 +0.72
36.540 +0.14 0.233 +0.64
36.415 +0.11 0.152 +0.37
36.912 +0.03 0.175 +0.11
36.978 -0.01 0.104 -0.12
36.686 +0.02 0.056 -0.43
36.453 +0.09 0.123 -0.38
36.708 +0.04 0.107 -0.60
36.719 +0.03 0.134 -0.47
36.708 0.00 0.098 -0.20
35.979 +0.24 0.099 +0.26
36.709 +0.01 0.061 -0.52
36.880 -0.03 0.080 -0.33
36.959 -0.06 0.074 -0.22
37.014 -0.06 0.115 0.00
The relaxation didn't finish. Its last structure:
P1; a 7.054, b 13.524, c 14.304, α 83.4, β 88.9, γ 77.1
K 0.674 0.013 0.889
K 0.157 0.089 0.495
K 0.128 0.545 0.496
Np 0.037 0.387 0.215
Np 0.576 0.216 0.641
Np 0.249 0.822 0.355
Np 0.965 0.634 0.795
Np 0.166 0.965 0.072
Br 0.311 0.908 0.903
Br 0.936 0.139 0.986
Br 0.898 0.852 0.058
Br 0.449 0.067 0.093
Br 0.453 0.252 0.814
Br 0.410 0.788 0.173
Br 0.263 0.218 0.294
Br 0.952 0.830 0.771
Br 0.505 0.938 0.387
Br 0.643 0.668 0.890
Br 0.772 0.289 0.182
Br 0.932 0.125 0.710
Br 0.970 0.439 0.816
Br 0.816 0.557 0.137
Br 0.069 0.865 0.521
Br 0.687 0.179 0.465
Br 0.767 0.658 0.636
Br 0.865 0.422 0.376
Br 0.491 0.644 0.430
Br 0.671 0.396 0.611
Br 0.202 0.347 0.055
Br 0.482 0.032 0.668
Br 0.010 0.003 0.256
Br 0.165 0.617 0.949
Br 0.293 0.600 0.701
Br 0.304 0.485 0.252
Br 0.969 0.721 0.323
Br 0.212 0.302 0.575
K has 7 or 8 Br at 3.18–3.80 Å; Np has 6 Br at 2.60–2.89 Å.
By those neighbours, the K polyhedra share corners with one another and form chains; the Np polyhedra share edges with one another and form isolated groups. All the bonds between cations and anions together form a three-dimensional network.

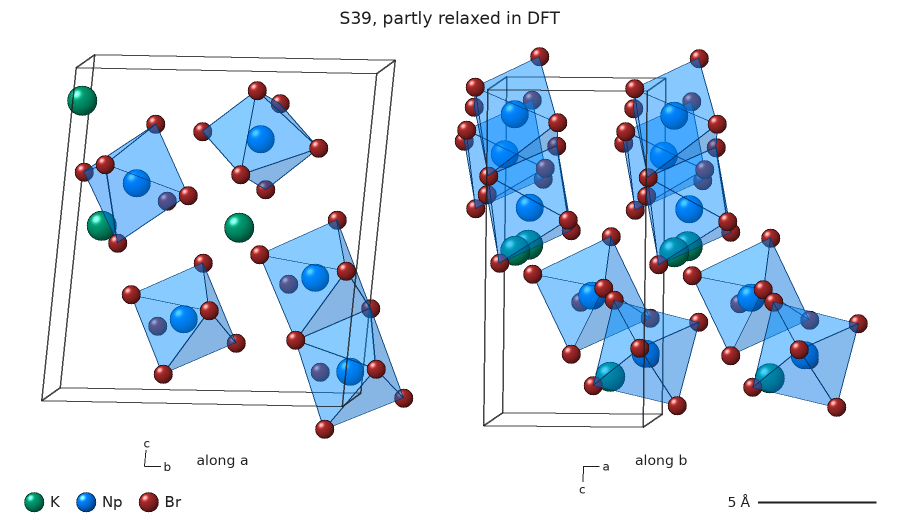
S39, partly relaxed in DFT, seen along a (left) and along b (right), with its conventional cell outlined. Polyhedra are drawn round Np, and the bonds of K are left out.

Volume 36.71 Å³/atom. Energy +5.9 meV/atom above DFT's lowest, where the learned potential had +2.6 above its own lowest of these.
On the final k-mesh, 3×2×2, the largest force is 0.033 eV/Å.
The gap is 0.26 eV, and direct to within 0.005 eV.
The valence top lies at k = (0.000, 0.500, 0.500) in the calculated cell's axes in the up spin, and is 69% Np f and 31% Br p. Its inverse masses along x, y and z are 0.39, 0.02 and 0.05 per electron mass.
The conduction bottom lies at k = (0.000, 0.000, 0.000) in the calculated cell's axes in the up spin, and is 75% Np f and 23% Br p. Its inverse masses along x, y and z are 0.26, -0.01 and 0.01 per electron mass.
The net moment's size is 10.00 μB for the 36 atoms, with Br -0.12 to -0.03 and Np 1.91 to 3.14 in the atoms' spheres.
The relaxation and the bands in r²SCAN+rVV10 took 11520 s on 60 CPU cores (AMD EPYC), not counting earlier runs of it.
The density of states per eV and atom, smeared by 0.1 eV, against the energy in eV from the valence top. An orbital's share counts only what lies in the atoms' spheres. Energies with no states are left out. Columns: total, Br p, Br d, Np d, Np f, up, down.
-4.0: 0.10 0.05 0.00 0.00 0.00 0.04 0.07
-3.8: 0.63 0.32 0.00 0.04 0.00 0.28 0.35
-3.6: 1.06 0.53 0.00 0.10 0.00 0.54 0.52
-3.4: 1.13 0.55 0.00 0.09 0.01 0.60 0.53
-3.2: 1.36 0.66 0.00 0.10 0.01 0.69 0.68
-3.0: 1.12 0.54 0.00 0.08 0.02 0.58 0.54
-2.8: 1.08 0.53 0.00 0.06 0.05 0.58 0.50
-2.6: 1.59 0.78 0.00 0.06 0.13 0.86 0.72
-2.4: 1.86 0.93 0.00 0.04 0.18 0.96 0.90
-2.2: 1.97 1.00 0.00 0.03 0.22 1.07 0.90
-2.0: 2.01 1.06 0.00 0.03 0.18 0.97 1.04
-1.8: 1.98 1.04 0.00 0.03 0.21 0.97 1.01
-1.6: 1.82 0.87 0.00 0.02 0.36 1.01 0.82
-1.4: 1.75 0.98 0.00 0.01 0.17 0.82 0.93
-1.2: 1.87 1.10 0.00 0.01 0.14 0.90 0.97
-1.0: 1.28 0.73 0.00 0.00 0.14 0.70 0.58
-0.8: 0.88 0.50 0.00 0.00 0.09 0.45 0.43
-0.6: 0.39 0.20 0.00 0.00 0.07 0.21 0.17
-0.4: 0.16 0.04 0.00 0.00 0.10 0.15 0.01
-0.2: 0.47 0.09 0.00 0.00 0.32 0.47 0.00
0.0: 0.21 0.05 0.00 0.00 0.14 0.21 0.00
0.2: 0.26 0.06 0.00 0.00 0.16 0.26 0.00
0.4: 1.12 0.21 0.00 0.00 0.78 1.12 0.00
0.6: 0.75 0.12 0.00 0.00 0.57 0.73 0.02
0.8: 0.62 0.05 0.00 0.00 0.54 0.11 0.51
1.0: 0.30 0.02 0.00 0.00 0.26 0.00 0.30
1.2: 0.26 0.01 0.00 0.00 0.23 0.06 0.21
1.4: 0.79 0.07 0.01 0.00 0.64 0.24 0.54
1.6: 1.07 0.09 0.01 0.00 0.89 0.39 0.68
1.8: 0.74 0.05 0.00 0.00 0.64 0.48 0.26
2.0: 0.32 0.01 0.00 0.00 0.28 0.09 0.23
2.2: 0.28 0.00 0.00 0.00 0.26 0.00 0.28
2.4: 0.21 0.01 0.00 0.00 0.19 0.00 0.21
2.6: 0.42 0.02 0.00 0.00 0.37 0.00 0.42
2.8: 0.34 0.02 0.00 0.00 0.29 0.00 0.34
3.0: 0.02 0.00 0.00 0.00 0.01 0.00 0.02
3.2: 0.16 0.00 0.00 0.00 0.15 0.00 0.16
3.4: 0.56 0.01 0.00 0.00 0.52 0.00 0.56
3.6: 0.11 0.00 0.00 0.00 0.11 0.00 0.11
3.8: 0.02 0.00 0.00 0.01 0.00 0.02 0.00
4.0: 0.31 0.03 0.01 0.15 0.00 0.31 0.00
4.2: 0.70 0.07 0.03 0.35 0.00 0.70 0.00
4.4: 0.70 0.07 0.03 0.34 0.00 0.56 0.13
4.6: 0.94 0.09 0.05 0.44 0.01 0.23 0.71
4.8: 0.81 0.08 0.04 0.39 0.00 0.24 0.57
5.0: 0.26 0.02 0.01 0.12 0.00 0.04 0.22
5.2: 0.18 0.01 0.01 0.08 0.00 0.01 0.18
5.4: 0.19 0.02 0.01 0.09 0.00 0.01 0.18
5.6: 0.14 0.01 0.00 0.05 0.00 0.02 0.12
5.8: 0.09 0.01 0.00 0.01 0.00 0.05 0.04
6.0: 0.12 0.01 0.00 0.01 0.00 0.06 0.06
6.2: 0.17 0.01 0.00 0.02 0.00 0.11 0.06
6.4: 0.35 0.02 0.01 0.06 0.00 0.22 0.13
6.6: 0.44 0.03 0.02 0.07 0.00 0.23 0.21
6.8: 0.51 0.03 0.03 0.08 0.00 0.26 0.25
7.0: 0.61 0.04 0.03 0.10 0.00 0.33 0.28

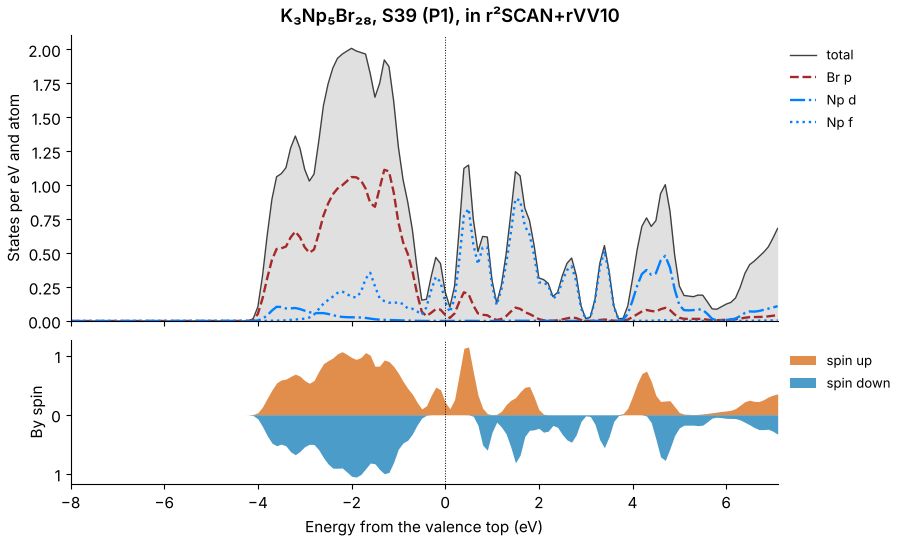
Density of states of S39, smeared by 0.1 eV. The gap on the k-mesh is 0.26 eV. The valence top has most weight on Np f, and the conduction bottom on Np f. No bands along a path were calculated for this cell of 36 atoms.

S5, an ordered state, has 36 atoms in the cell that was calculated.
The relaxation didn't finish. Its last structure:
P1; a 7.268, b 14.010, c 15.313, α 91.3, β 93.5, γ 93.4
K 0.794 0.117 0.508
K 0.086 0.627 0.577
K 0.812 0.131 0.870
Np 0.325 0.122 0.046
Np 0.947 0.362 0.704
Np 0.284 0.111 0.322
Np 0.717 0.853 0.675
Np 0.235 0.598 0.310
Br 0.631 0.024 0.054
Br 0.027 0.228 0.048
Br 0.168 0.004 0.918
Br 0.488 0.255 0.948
Br 0.470 0.226 0.199
Br 0.615 0.916 0.829
Br 0.655 0.232 0.689
Br 0.268 0.753 0.410
Br 0.478 0.966 0.595
Br 0.544 0.649 0.243
Br 0.158 0.222 0.753
Br 0.157 0.999 0.169
Br 0.204 0.443 0.213
Br 0.246 0.483 0.724
Br 0.803 0.787 0.516
Br 0.101 0.988 0.423
Br 0.410 0.509 0.436
Br 0.014 0.330 0.536
Br 0.455 0.712 0.680
Br 0.981 0.211 0.306
Br 0.878 0.399 0.868
Br 0.578 0.002 0.334
Br 0.984 0.993 0.672
Br 0.052 0.689 0.190
Br 0.922 0.544 0.378
Br 0.734 0.502 0.649
Br 0.963 0.745 0.755
Br 0.439 0.235 0.445
K has 8 or 9 Br at 3.18–3.88 Å; Np has 6 Br at 2.59–2.86 Å.
By those neighbours, the K polyhedra share edges with one another and form isolated groups; the Np polyhedra share edges with one another and form isolated groups. All the bonds between cations and anions together form a three-dimensional network.
Volume 43.14 Å³/atom. Energy +27.0 meV/atom above DFT's lowest, where the learned potential had +0.7 above its own lowest of these.
On the final k-mesh, 3×2×2, the largest force is 0.081 eV/Å.
It is a metal, with 0.306 states per eV and atom at the Fermi level (0.306 up and 0.000 down), whose weight in the atoms' spheres is 73% Np f and 27% Br p.
The net moment's size is 10.00 μB for the 36 atoms, with Br -0.11 to -0.04 and Np 1.84 to 2.96 in the atoms' spheres.
The relaxation and the bands in r²SCAN+rVV10 took 29640 s on 60 CPU cores (AMD EPYC), not counting earlier runs of it.

S6, an ordered state, has 36 atoms in the cell that was calculated.
Its relaxation, from the learned potential's structure, with the volume in Å³/atom, the pressure in GPa, the largest force in eV/Å and the energy in meV/atom above the last step's:
52.233 -0.62 0.310 +24.91
51.195 -0.58 0.314 +21.54
49.788 -0.52 0.300 +16.28
49.788 -0.51 0.277 +16.24
48.799 -0.46 0.274 +13.54
47.475 -0.36 0.247 +10.09
46.245 -0.26 0.272 +6.97
45.315 -0.17 0.198 +4.53
44.336 -0.08 0.110 +2.39
43.426 +0.03 0.209 +1.60
42.595 +0.09 0.157 +1.97
42.162 +0.08 0.152 +2.71
42.420 -0.01 0.115 +1.70
43.426 -0.02 0.091 +1.62
42.563 +0.14 0.139 +1.58
42.402 +0.06 0.144 +0.72
42.166 +0.05 0.120 +0.70
42.590 -0.06 0.097 +0.34
43.068 -0.11 0.153 +0.46
42.799 -0.03 0.073 +0.30
42.468 0.00 0.069 0.00
42.439 -0.02 0.079 +0.04
42.521 -0.05 0.072 +0.05
42.709 -0.06 0.063 0.00
The relaxation didn't finish. Its last structure:
P1; a 7.000, b 13.900, c 15.841, α 86.4, β 88.9, γ 88.4
K 0.772 0.097 0.502
K 0.879 0.635 0.524
K 0.757 0.074 0.864
Np 0.306 0.114 0.053
Np 0.838 0.351 0.678
Np 0.307 0.117 0.323
Np 0.789 0.846 0.696
Np 0.295 0.621 0.316
Br 0.629 0.005 0.065
Br 0.977 0.214 0.046
Br 0.191 0.999 0.935
Br 0.470 0.238 0.939
Br 0.437 0.233 0.179
Br 0.466 0.944 0.724
Br 0.582 0.210 0.681
Br 0.472 0.765 0.240
Br 0.722 0.864 0.526
Br 0.198 0.559 0.172
Br 0.045 0.257 0.797
Br 0.156 0.002 0.197
Br 0.121 0.475 0.396
Br 0.093 0.491 0.670
Br 0.121 0.758 0.663
Br 0.194 0.996 0.454
Br 0.609 0.515 0.314
Br 0.054 0.266 0.563
Br 0.611 0.679 0.697
Br 0.976 0.220 0.324
Br 0.631 0.435 0.793
Br 0.636 0.012 0.317
Br 0.976 0.014 0.686
Br 0.980 0.729 0.321
Br 0.383 0.682 0.465
Br 0.627 0.443 0.556
Br 0.844 0.828 0.861
Br 0.465 0.248 0.417
K has 8 or 9 Br at 3.22–3.70 Å; Np has 6 Br at 2.60–2.87 Å.
By those neighbours, the K polyhedra share corners and edges with one another and form chains; the Np polyhedra share edges with one another and form isolated groups. All the bonds between cations and anions together form a three-dimensional network.

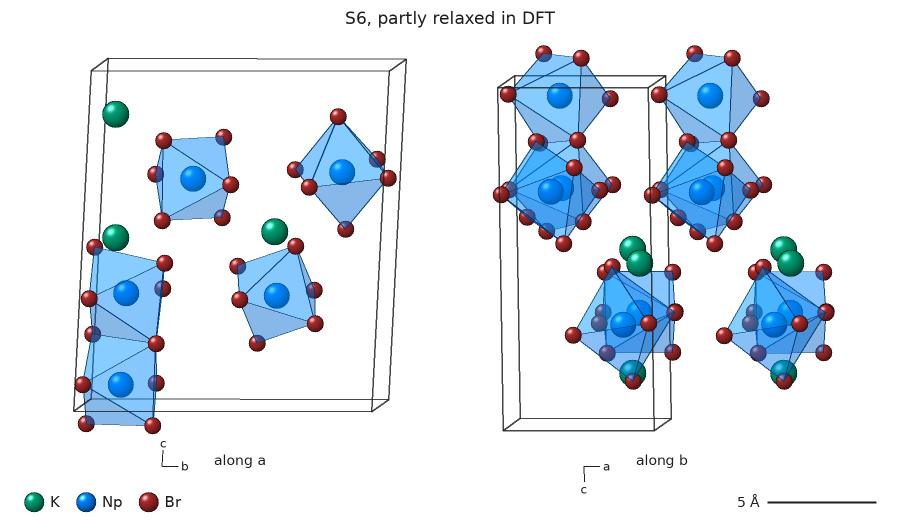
S6, partly relaxed in DFT, seen along a (left) and along b (right), with its conventional cell outlined. Polyhedra are drawn round Np, and the bonds of K are left out.

Volume 42.71 Å³/atom. Energy +23.3 meV/atom above DFT's lowest, where the learned potential had +0.7 above its own lowest of these.
On the final k-mesh, 3×2×2, the largest force is 0.083 eV/Å.
It is a metal, with 0.352 states per eV and atom at the Fermi level (0.352 up and 0.000 down), whose weight in the atoms' spheres is 73% Np f and 27% Br p.
The net moment's size is 10.00 μB for the 36 atoms, with Br -0.12 to -0.04 and Np 1.91 to 3.00 in the atoms' spheres.
The relaxation and the bands in r²SCAN+rVV10 took 26202 s on 60 CPU cores (AMD EPYC), not counting earlier runs of it.
The density of states per eV and atom, smeared by 0.1 eV, against the energy in eV from the Fermi level. An orbital's share counts only what lies in the atoms' spheres. Energies with no states are left out. Columns: total, Br p, Np d, Np f, up, down.
-4.0: 0.02 0.01 0.00 0.00 0.00 0.01
-3.8: 0.26 0.13 0.01 0.00 0.10 0.16
-3.6: 0.48 0.25 0.06 0.00 0.25 0.24
-3.4: 0.59 0.28 0.04 0.00 0.35 0.24
-3.2: 1.14 0.55 0.06 0.01 0.55 0.59
-3.0: 1.12 0.55 0.10 0.01 0.55 0.56
-2.8: 1.39 0.68 0.13 0.03 0.73 0.66
-2.6: 1.59 0.77 0.10 0.09 0.85 0.74
-2.4: 1.55 0.77 0.06 0.09 0.76 0.79
-2.2: 1.63 0.84 0.04 0.11 0.80 0.83
-2.0: 1.76 0.90 0.03 0.15 0.94 0.81
-1.8: 2.05 1.00 0.02 0.29 1.19 0.86
-1.6: 2.32 1.17 0.02 0.33 1.28 1.04
-1.4: 2.32 1.27 0.02 0.24 1.06 1.27
-1.2: 1.79 1.00 0.01 0.18 0.82 0.97
-1.0: 1.21 0.70 0.01 0.10 0.49 0.72
-0.8: 1.37 0.83 0.00 0.07 0.61 0.76
-0.6: 0.95 0.53 0.00 0.13 0.56 0.40
-0.4: 0.50 0.16 0.00 0.25 0.47 0.03
-0.2: 0.46 0.11 0.00 0.29 0.46 0.00
0.0: 0.35 0.08 0.00 0.22 0.35 0.00
0.2: 0.30 0.07 0.00 0.19 0.30 0.00
0.4: 0.51 0.08 0.00 0.37 0.50 0.00
0.6: 0.15 0.02 0.00 0.12 0.06 0.09
0.8: 0.55 0.07 0.00 0.42 0.24 0.31
1.0: 0.49 0.08 0.00 0.35 0.47 0.02
1.2: 0.59 0.05 0.00 0.49 0.53 0.06
1.4: 0.71 0.07 0.00 0.57 0.31 0.40
1.6: 0.93 0.07 0.00 0.79 0.60 0.33
1.8: 0.75 0.05 0.00 0.65 0.31 0.44
2.0: 0.30 0.01 0.00 0.27 0.03 0.27
2.2: 0.51 0.03 0.00 0.44 0.00 0.51
2.4: 0.73 0.05 0.00 0.62 0.00 0.73
2.6: 0.60 0.03 0.00 0.52 0.00 0.60
2.8: 0.27 0.01 0.00 0.25 0.00 0.27
3.0: 0.40 0.01 0.00 0.37 0.00 0.40
3.2: 0.34 0.01 0.00 0.31 0.00 0.34
3.4: 0.09 0.00 0.00 0.09 0.00 0.09
4.0: 0.11 0.01 0.06 0.00 0.11 0.00
4.2: 0.40 0.04 0.20 0.00 0.40 0.00
4.4: 0.42 0.04 0.21 0.00 0.34 0.09
4.6: 0.86 0.08 0.42 0.00 0.53 0.33
4.8: 0.82 0.08 0.41 0.00 0.59 0.23
5.0: 0.48 0.04 0.23 0.00 0.11 0.37
5.2: 0.60 0.05 0.28 0.00 0.00 0.60
5.4: 0.37 0.03 0.17 0.00 0.01 0.36
5.6: 0.14 0.01 0.06 0.00 0.01 0.12
5.8: 0.07 0.00 0.00 0.00 0.03 0.03
6.0: 0.09 0.01 0.00 0.00 0.05 0.04
6.2: 0.16 0.01 0.01 0.00 0.09 0.07
6.4: 0.23 0.01 0.02 0.00 0.13 0.10
6.6: 0.29 0.02 0.04 0.00 0.17 0.12
6.8: 0.46 0.03 0.07 0.00 0.27 0.19
7.0: 0.52 0.03 0.09 0.00 0.26 0.25
7.2: 0.65 0.04 0.10 0.00 0.32 0.33

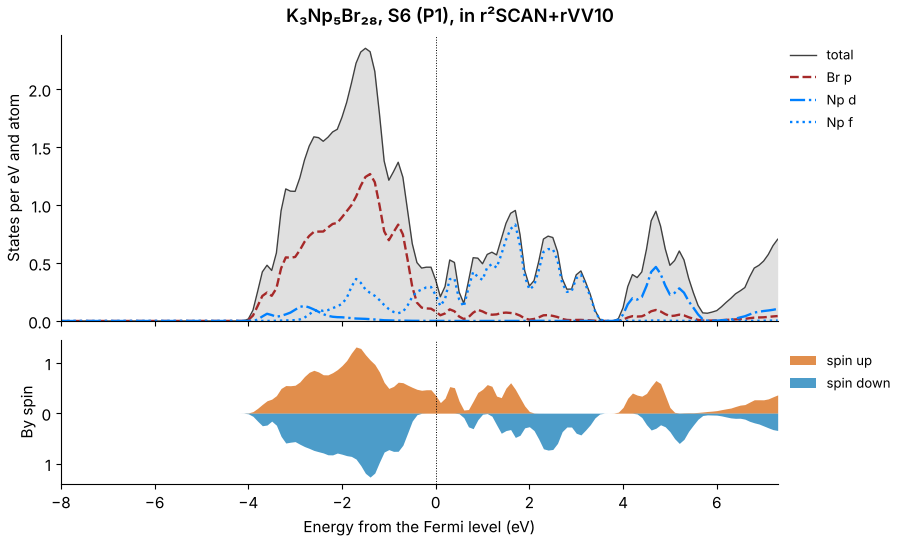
Density of states of S6, smeared by 0.1 eV. It is a metal. No bands along a path were calculated for this cell of 36 atoms.

S7, an ordered state, has 36 atoms in the cell that was calculated.
Its relaxation, from the learned potential's structure, with the volume in Å³/atom, the pressure in GPa, the largest force in eV/Å and the energy in meV/atom above the last step's:
52.865 -0.65 0.235 +30.11
51.814 -0.63 0.232 +26.85
50.382 -0.53 0.230 +22.61
50.382 -0.49 0.299 +21.20
49.380 -0.46 0.281 +18.49
48.000 -0.37 0.291 +14.74
46.847 -0.29 0.261 +11.41
45.724 -0.19 0.250 +8.61
44.765 -0.12 0.154 +6.18
43.773 -0.02 0.098 +4.46
42.893 +0.06 0.108 +3.28
42.154 +0.11 0.152 +2.64
41.657 +0.10 0.131 +2.12
41.415 +0.04 0.143 +1.63
41.319 -0.01 0.152 +1.15
41.726 +0.07 0.259 +1.15
41.726 +0.09 0.241 +1.19
42.566 -0.04 0.239 +1.48
42.059 -0.03 0.065 +0.14
42.143 -0.07 0.169 +0.36
41.705 +0.02 0.050 +0.04
41.815 0.00 0.119 0.00
The relaxation didn't finish. Its last structure:
P1; a 6.776, b 13.906, c 16.086, α 96.4, β 91.9, γ 90.4
K 0.227 0.897 0.508
K 0.138 0.355 0.525
K 0.229 0.940 0.868
Np 0.678 0.889 0.057
Np 0.169 0.652 0.675
Np 0.686 0.882 0.322
Np 0.194 0.160 0.704
Np 0.738 0.370 0.307
Br 0.357 0.002 0.074
Br 0.001 0.781 0.046
Br 0.811 0.008 0.950
Br 0.496 0.770 0.937
Br 0.527 0.770 0.175
Br 0.069 0.197 0.858
Br 0.424 0.804 0.682
Br 0.539 0.229 0.223
Br 0.006 0.987 0.688
Br 0.882 0.419 0.170
Br 0.959 0.742 0.798
Br 0.850 0.997 0.204
Br 0.932 0.514 0.394
Br 0.914 0.504 0.667
Br 0.330 0.128 0.546
Br 0.825 0.003 0.454
Br 0.438 0.484 0.293
Br 0.934 0.728 0.564
Br 0.517 0.080 0.763
Br 0.014 0.775 0.316
Br 0.402 0.576 0.783
Br 0.359 0.991 0.326
Br 0.864 0.232 0.641
Br 0.039 0.253 0.324
Br 0.607 0.318 0.449
Br 0.382 0.562 0.551
Br 0.377 0.330 0.710
Br 0.526 0.750 0.411
K has 8 or 9 Br at 3.21–3.78 Å; Np has 6 Br at 2.60–2.87 Å.
By those neighbours, the K polyhedra share corners and edges with one another and form chains; the Np polyhedra share edges with one another and form isolated groups. All the bonds between cations and anions together form a three-dimensional network.

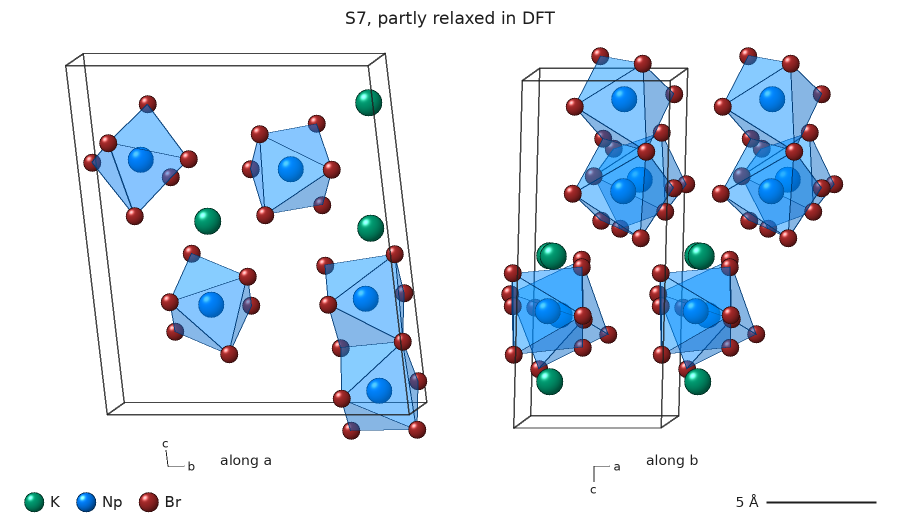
S7, partly relaxed in DFT, seen along a (left) and along b (right), with its conventional cell outlined. Polyhedra are drawn round Np, and the bonds of K are left out.

Volume 41.82 Å³/atom. Energy +22.8 meV/atom above DFT's lowest, where the learned potential had +0.7 above its own lowest of these.
On the final k-mesh, 4×2×2, the largest force is 0.095 eV/Å.
It is a metal, with 0.358 states per eV and atom at the Fermi level (0.358 up and 0.000 down), whose weight in the atoms' spheres is 72% Np f and 27% Br p.
The net moment's size is 10.00 μB for the 36 atoms, with Br -0.13 to -0.04 and Np 1.90 to 2.99 in the atoms' spheres.
The relaxation and the bands in r²SCAN+rVV10 took 23772 s on 60 CPU cores (AMD EPYC), not counting earlier runs of it.
The density of states per eV and atom, smeared by 0.1 eV, against the energy in eV from the Fermi level. An orbital's share counts only what lies in the atoms' spheres. Energies with no states are left out. Columns: total, Br p, Np d, Np f, up, down.
-4.0: 0.02 0.01 0.00 0.00 0.01 0.01
-3.8: 0.28 0.14 0.01 0.00 0.11 0.17
-3.6: 0.49 0.25 0.06 0.00 0.26 0.23
-3.4: 0.61 0.29 0.04 0.00 0.35 0.26
-3.2: 1.07 0.52 0.05 0.00 0.52 0.55
-3.0: 1.16 0.57 0.10 0.01 0.57 0.59
-2.8: 1.48 0.73 0.13 0.04 0.78 0.71
-2.6: 1.52 0.74 0.10 0.08 0.81 0.72
-2.4: 1.47 0.73 0.05 0.09 0.74 0.74
-2.2: 1.72 0.88 0.04 0.12 0.85 0.87
-2.0: 1.83 0.93 0.03 0.15 0.97 0.86
-1.8: 1.95 0.94 0.02 0.29 1.14 0.81
-1.6: 2.21 1.11 0.02 0.32 1.24 0.97
-1.4: 2.29 1.25 0.02 0.24 1.05 1.24
-1.2: 1.87 1.05 0.01 0.19 0.84 1.03
-1.0: 1.19 0.68 0.01 0.10 0.47 0.72
-0.8: 1.34 0.81 0.00 0.07 0.61 0.73
-0.6: 0.99 0.55 0.00 0.15 0.58 0.41
-0.4: 0.52 0.17 0.00 0.25 0.47 0.05
-0.2: 0.46 0.11 0.00 0.29 0.46 0.00
0.0: 0.36 0.08 0.00 0.23 0.36 0.00
0.2: 0.31 0.07 0.00 0.20 0.31 0.00
0.4: 0.50 0.08 0.00 0.36 0.50 0.00
0.6: 0.16 0.02 0.00 0.13 0.06 0.10
0.8: 0.54 0.07 0.00 0.42 0.25 0.30
1.0: 0.49 0.08 0.00 0.35 0.47 0.02
1.2: 0.58 0.05 0.00 0.48 0.51 0.07
1.4: 0.71 0.07 0.00 0.58 0.32 0.40
1.6: 0.91 0.07 0.00 0.78 0.59 0.32
1.8: 0.77 0.05 0.00 0.67 0.32 0.45
2.0: 0.30 0.01 0.00 0.27 0.03 0.27
2.2: 0.51 0.03 0.00 0.43 0.00 0.51
2.4: 0.73 0.05 0.00 0.62 0.00 0.73
2.6: 0.57 0.03 0.00 0.50 0.00 0.57
2.8: 0.31 0.01 0.00 0.28 0.00 0.31
3.0: 0.42 0.01 0.00 0.39 0.00 0.42
3.2: 0.31 0.01 0.00 0.29 0.00 0.31
3.4: 0.08 0.00 0.00 0.08 0.00 0.08
4.0: 0.13 0.01 0.06 0.00 0.13 0.00
4.2: 0.40 0.04 0.20 0.00 0.40 0.00
4.4: 0.40 0.04 0.20 0.00 0.32 0.09
4.6: 0.91 0.09 0.44 0.00 0.56 0.35
4.8: 0.78 0.08 0.39 0.00 0.56 0.22
5.0: 0.50 0.04 0.24 0.00 0.11 0.39
5.2: 0.58 0.05 0.27 0.00 0.00 0.58
5.4: 0.36 0.03 0.17 0.00 0.01 0.36
5.6: 0.13 0.01 0.06 0.00 0.01 0.12
5.8: 0.08 0.00 0.00 0.00 0.04 0.04
6.0: 0.11 0.01 0.00 0.00 0.06 0.05
6.2: 0.16 0.01 0.01 0.00 0.08 0.08
6.4: 0.16 0.01 0.02 0.00 0.10 0.06
6.6: 0.33 0.02 0.05 0.00 0.20 0.14
6.8: 0.44 0.03 0.07 0.00 0.25 0.19

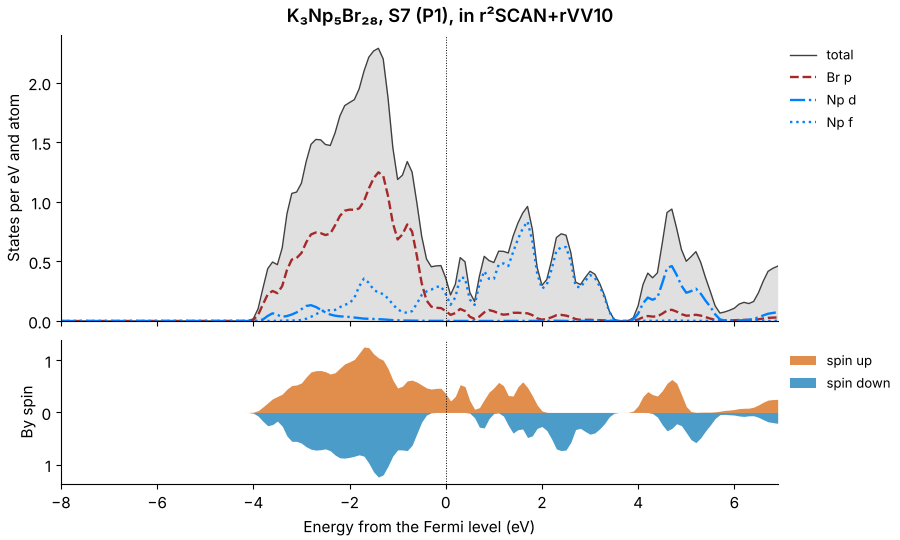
Density of states of S7, smeared by 0.1 eV. It is a metal. No bands along a path were calculated for this cell of 36 atoms.

S73, an ordered state, has 36 atoms in the cell that was calculated.
The relaxation didn't finish. Its last structure:
P1; a 13.277, b 13.391, c 13.503, α 93.0, β 113.9, γ 112.5
K 0.603 0.815 0.428
K 0.962 0.458 0.457
K 0.255 0.460 0.161
Np 0.153 0.536 0.819
Np 0.213 0.735 0.352
Np 0.626 0.515 0.330
Np 0.865 0.092 0.357
Np 0.014 0.086 0.128
Br 0.271 0.422 0.917
Br 0.409 0.753 0.536
Br 0.535 0.616 0.175
Br 0.650 0.914 0.221
Br 0.056 0.520 0.956
Br 0.878 0.022 0.544
Br 0.309 0.954 0.390
Br 0.806 0.714 0.461
Br 0.339 0.720 0.954
Br 0.484 0.540 0.420
Br 0.987 0.978 0.296
Br 0.329 0.733 0.225
Br 0.024 0.210 0.980
Br 0.812 0.920 0.975
Br 0.150 0.001 0.100
Br 0.211 0.248 0.293
Br 0.032 0.643 0.714
Br 0.020 0.716 0.170
Br 0.714 0.425 0.497
Br 0.081 0.274 0.483
Br 0.248 0.555 0.680
Br 0.868 0.176 0.163
Br 0.122 0.508 0.311
Br 0.442 0.321 0.193
Br 0.968 0.347 0.685
Br 0.762 0.493 0.237
Br 0.734 0.202 0.361
Br 0.099 0.731 0.477
K has 7 or 9 Br at 3.24–3.78 Å; Np has 6 Br at 2.60–2.91 Å.
By those neighbours, the K polyhedra share corners and faces with one another and form isolated groups; the Np polyhedra share edges with one another and form isolated groups. All the bonds between cations and anions together form a three-dimensional network.
Volume 54.62 Å³/atom. Energy +49.9 meV/atom above DFT's lowest, where the learned potential had +3.0 above its own lowest of these.
On the final k-mesh, 2×1×1, the largest force is 0.083 eV/Å.
The gap is 0.33 eV, and direct.
The valence top lies at k = (0.500, 0.000, 0.000) in the calculated cell's axes in the up spin, and is 73% Np f and 26% Br p. Its inverse masses along x, y and z are -0.01, 0.00 and -0.08 per electron mass.
The conduction bottom lies at k = (0.500, 0.000, 0.000) in the calculated cell's axes in the up spin, and is 67% Np f and 31% Br p. Its inverse masses along x, y and z are -0.02, -0.08 and 0.00 per electron mass.
The net moment's size is 10.00 μB for the 36 atoms, with Br -0.13 to -0.03 and Np 1.90 to 3.13 in the atoms' spheres.
The relaxation and the bands in r²SCAN+rVV10 took 29389 s on 60 CPU cores (AMD EPYC).

S8, an ordered state, has 36 atoms in the cell that was calculated.
Its relaxation, from the learned potential's structure, with the volume in Å³/atom, the pressure in GPa, the largest force in eV/Å and the energy in meV/atom above the last step's:
54.133 -0.63 0.436 +43.83
54.133 -0.65 0.436 +43.79
53.057 -0.61 0.431 +40.71
51.264 -0.54 0.402 +35.73
49.509 -0.44 0.330 +30.66
47.992 -0.28 0.274 +27.25
46.346 -0.14 0.227 +23.61
45.140 -0.02 0.196 +21.20
45.140 +0.04 0.185 +9.94
44.243 +0.15 0.159 +9.44
44.065 +0.07 0.242 +7.17
43.856 +0.01 0.106 +6.09
43.214 +0.04 0.163 +4.95
42.614 +0.06 0.128 +4.12
42.124 +0.07 0.178 +3.19
41.645 +0.09 0.127 +2.54
41.411 +0.05 0.097 +1.63
41.022 +0.06 0.093 +0.89
40.727 +0.05 0.096 +0.57
40.506 +0.03 0.120 +0.41
41.036 -0.04 0.139 +0.28
40.800 +0.05 0.063 +0.02
40.741 0.00 0.040 0.00
Relaxed:
P1; a 10.961, b 11.999, c 12.653, α 92.2, β 112.2, γ 105.4
K 0.223 0.428 0.938
K 0.715 0.446 0.944
K 0.454 0.280 0.468
Np 0.565 0.003 0.300
Np 0.094 0.380 0.211
Np 0.868 0.579 0.636
Np 0.326 0.164 0.759
Np 0.639 0.746 0.110
Br 0.463 0.997 0.460
Br 0.317 0.963 0.138
Br 0.813 0.041 0.461
Br 0.619 0.233 0.301
Br 0.883 0.798 0.633
Br 0.717 0.535 0.414
Br 0.563 0.511 0.116
Br 0.382 0.708 0.942
Br 0.570 0.205 0.735
Br 0.190 0.113 0.530
Br 0.268 0.465 0.434
Br 0.896 0.455 0.233
Br 0.539 0.766 0.292
Br 0.890 0.793 0.282
Br 0.291 0.302 0.183
Br 0.190 0.584 0.150
Br 0.851 0.355 0.635
Br 0.094 0.616 0.602
Br 0.297 0.940 0.771
Br 0.091 0.146 0.788
Br 0.933 0.296 0.982
Br 0.994 0.177 0.264
Br 0.636 0.537 0.668
Br 0.007 0.619 0.861
Br 0.474 0.216 0.987
Br 0.361 0.398 0.753
Br 0.655 0.989 0.120
Br 0.748 0.731 0.952
K has 8 or 9 Br at 3.26–3.89 Å; Np has 6 Br at 2.60–2.93 Å.
By those neighbours, the K polyhedra share corners and edges with one another and form sheets; the Np polyhedra share edges with one another and form isolated groups. All the bonds between cations and anions together form a three-dimensional network.

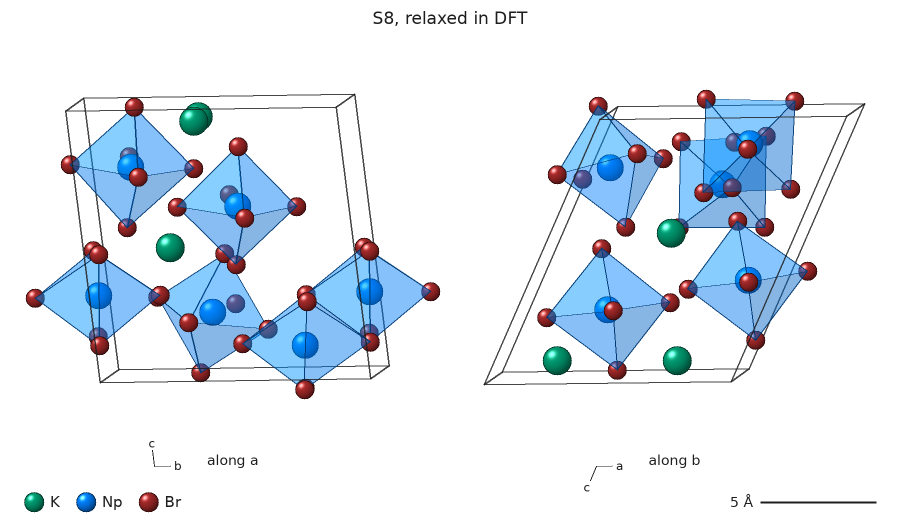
S8, relaxed in DFT, seen along a (left) and along b (right), with its conventional cell outlined. Polyhedra are drawn round Np, and the bonds of K are left out.

Volume 40.74 Å³/atom. Energy +24.4 meV/atom above DFT's lowest, where the learned potential had +1.0 above its own lowest of these.
On the final k-mesh, 3×2×2, the largest force is 0.109 eV/Å.
The gap is 0.40 eV, and the smallest direct one 0.40 eV.
The valence top lies at k = (0.333, 0.000, 0.500) in the calculated cell's axes in the up spin, and is 75% Np f and 24% Br p. Its inverse masses along x, y and z are 0.01, 0.05 and 0.08 per electron mass.
The conduction bottom lies at k = (0.333, 0.500, 0.000) in the calculated cell's axes in the up spin, and is 72% Np f and 26% Br p. Its inverse masses along x, y and z are 0.02, 0.02 and 0.02 per electron mass.
The net moment's size is 10.00 μB for the 36 atoms, with Br -0.14 to -0.03 and Np 1.92 to 3.13 in the atoms' spheres.
The relaxation and the bands in r²SCAN+rVV10 took 27612 s on 60 CPU cores (AMD EPYC), not counting earlier runs of it.
The density of states per eV and atom, smeared by 0.1 eV, against the energy in eV from the valence top. An orbital's share counts only what lies in the atoms' spheres. Energies with no states are left out. Columns: total, Br p, Np d, Np f, up, down.
-4.0: 0.03 0.02 0.00 0.00 0.01 0.02
-3.8: 0.29 0.15 0.02 0.00 0.14 0.16
-3.6: 0.66 0.33 0.06 0.00 0.33 0.33
-3.4: 0.94 0.46 0.07 0.00 0.47 0.47
-3.2: 1.27 0.62 0.10 0.01 0.63 0.64
-3.0: 1.02 0.50 0.08 0.01 0.53 0.50
-2.8: 1.28 0.63 0.09 0.03 0.66 0.62
-2.6: 1.48 0.73 0.08 0.06 0.77 0.72
-2.4: 1.42 0.70 0.05 0.09 0.75 0.67
-2.2: 1.76 0.89 0.04 0.15 0.93 0.83
-2.0: 1.92 0.98 0.03 0.20 1.02 0.90
-1.8: 2.11 1.06 0.03 0.28 1.20 0.92
-1.6: 2.38 1.19 0.02 0.35 1.25 1.13
-1.4: 1.98 1.08 0.01 0.20 0.82 1.15
-1.2: 1.74 0.99 0.01 0.17 0.83 0.91
-1.0: 1.37 0.80 0.00 0.11 0.58 0.79
-0.8: 1.28 0.74 0.00 0.12 0.68 0.60
-0.6: 0.89 0.45 0.00 0.20 0.59 0.31
-0.4: 0.29 0.09 0.00 0.15 0.26 0.03
-0.2: 0.37 0.08 0.00 0.24 0.37 0.00
0.0: 0.22 0.05 0.00 0.15 0.22 0.00
0.2: 0.05 0.01 0.00 0.03 0.05 0.00
0.4: 0.54 0.11 0.00 0.36 0.54 0.00
0.6: 0.57 0.09 0.00 0.41 0.56 0.00
0.8: 0.80 0.12 0.00 0.60 0.60 0.20
1.0: 0.72 0.08 0.00 0.58 0.52 0.20
1.2: 0.28 0.02 0.00 0.24 0.26 0.02
1.4: 0.47 0.04 0.00 0.40 0.13 0.35
1.6: 1.05 0.08 0.00 0.89 0.28 0.76
1.8: 0.84 0.06 0.00 0.72 0.42 0.42
2.0: 0.50 0.03 0.00 0.43 0.12 0.38
2.2: 0.64 0.04 0.00 0.56 0.00 0.64
2.4: 0.47 0.02 0.00 0.41 0.00 0.47
2.6: 0.37 0.01 0.00 0.33 0.00 0.37
2.8: 0.35 0.02 0.00 0.31 0.00 0.35
3.0: 0.24 0.01 0.00 0.22 0.00 0.24
3.2: 0.04 0.00 0.00 0.03 0.00 0.04
3.4: 0.29 0.01 0.00 0.27 0.00 0.29
3.6: 0.11 0.00 0.00 0.10 0.00 0.11
3.8: 0.02 0.00 0.01 0.00 0.02 0.00
4.0: 0.12 0.01 0.06 0.00 0.12 0.00
4.2: 0.34 0.03 0.17 0.00 0.34 0.00
4.4: 0.53 0.05 0.26 0.00 0.48 0.05
4.6: 1.04 0.10 0.51 0.01 0.68 0.35
4.8: 0.74 0.07 0.37 0.00 0.42 0.33
5.0: 0.50 0.05 0.23 0.00 0.03 0.48
5.2: 0.55 0.05 0.25 0.00 0.01 0.54
5.4: 0.31 0.03 0.15 0.00 0.00 0.31
5.6: 0.08 0.01 0.02 0.00 0.03 0.05
5.8: 0.11 0.01 0.00 0.00 0.06 0.05
6.0: 0.09 0.01 0.00 0.00 0.04 0.05
6.2: 0.16 0.01 0.01 0.00 0.10 0.07
6.4: 0.29 0.02 0.03 0.00 0.17 0.13
6.6: 0.36 0.02 0.06 0.00 0.23 0.14
6.8: 0.47 0.03 0.06 0.00 0.23 0.24
7.0: 0.54 0.03 0.07 0.00 0.27 0.27
7.2: 0.72 0.05 0.10 0.00 0.40 0.31

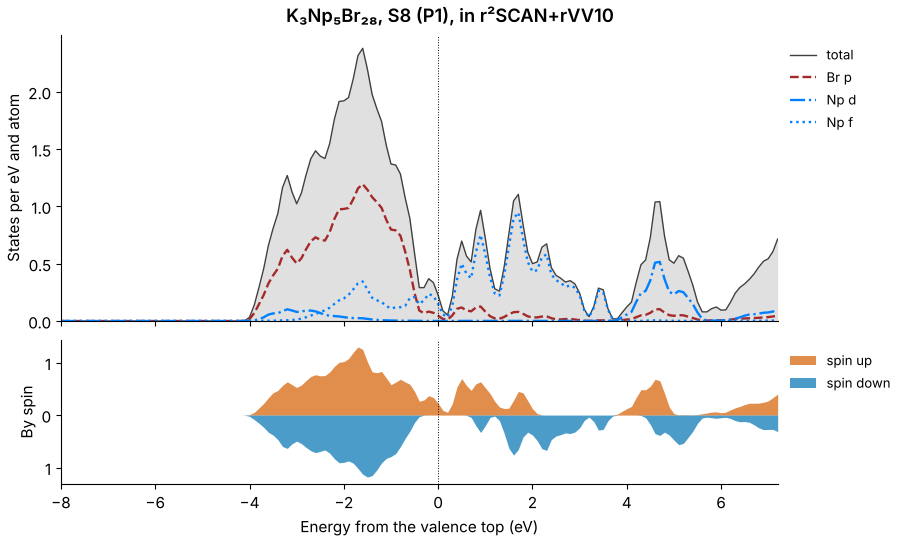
Density of states of S8, smeared by 0.1 eV. The gap on the k-mesh is 0.40 eV. The valence top has most weight on Np f, and the conduction bottom on Np f. No bands along a path were calculated for this cell of 36 atoms.

S9, an ordered state, has 36 atoms in the cell that was calculated.
Its relaxation, from the learned potential's structure, with the volume in Å³/atom, the pressure in GPa, the largest force in eV/Å and the energy in meV/atom above the last step's:
52.110 -0.61 0.317 +33.36
51.075 -0.59 0.328 +30.02
49.642 -0.51 0.294 +25.75
48.198 -0.45 0.237 +21.74
48.198 -0.45 0.239 +21.50
47.241 -0.37 0.254 +19.48
46.008 -0.20 0.166 +16.33
45.120 -0.09 0.086 +14.73
44.273 -0.01 0.084 +13.84
43.439 +0.10 0.083 +13.25
43.029 +0.04 0.153 +12.68
42.573 -0.01 0.305 +12.48
42.415 -0.09 0.292 +11.45
42.415 -0.08 0.237 +11.37
41.572 +0.02 0.228 +11.35
41.690 +0.04 0.182 +9.21
41.741 +0.02 0.087 +8.27
41.217 +0.10 0.135 +7.80
41.194 +0.02 0.164 +6.91
40.915 +0.02 0.149 +6.52
41.049 -0.06 0.096 +5.94
40.681 -0.02 0.087 +5.87
40.128 0.00 0.177 +6.15
40.137 -0.05 0.148 +5.68
40.130 -0.04 0.160 +4.73
39.986 -0.05 0.181 +4.45
39.986 -0.05 0.205 +4.80
39.192 +0.09 0.209 +4.48
38.222 +0.22 0.125 +3.33
37.480 +0.33 0.131 +3.86
38.398 +0.09 0.106 +2.77
39.338 -0.08 0.124 +2.77
39.715 -0.08 0.161 +2.62
39.226 +0.02 0.125 +1.82
38.686 +0.09 0.090 +1.71
38.099 +0.19 0.210 +2.20
38.117 +0.18 0.125 +1.18
38.211 +0.13 0.111 +0.27
38.349 +0.08 0.148 -0.54
38.378 +0.05 0.146 -0.91
38.448 -0.01 0.153 -0.71
38.378 +0.02 0.145 -0.08
39.150 -0.11 0.146 +0.21
38.849 -0.11 0.072 -0.98
38.298 0.00 0.167 -0.98
37.970 +0.03 0.157 -0.41
37.770 +0.04 0.168 0.00
The relaxation didn't finish. Its last structure:
P1; a 6.940, b 13.100, c 15.844, α 102.7, β 94.5, γ 98.9
K 0.183 0.074 0.463
K 0.768 0.706 0.460
K 0.268 0.104 0.138
Np 0.713 0.129 0.945
Np 0.114 0.364 0.341
Np 0.687 0.116 0.671
Np 0.284 0.815 0.254
Np 0.712 0.625 0.731
Br 0.355 0.009 0.919
Br 0.072 0.245 0.972
Br 0.837 0.990 0.029
Br 0.600 0.272 0.072
Br 0.582 0.244 0.825
Br 0.370 0.847 0.098
Br 0.408 0.253 0.347
Br 0.604 0.723 0.876
Br 0.538 0.994 0.327
Br 0.873 0.499 0.808
Br 0.883 0.191 0.241
Br 0.820 0.003 0.792
Br 0.822 0.531 0.583
Br 0.819 0.472 0.330
Br 0.201 0.799 0.418
Br 0.789 0.971 0.536
Br 0.379 0.494 0.697
Br 0.002 0.301 0.481
Br 0.564 0.697 0.261
Br 0.046 0.234 0.696
Br 0.239 0.415 0.201
Br 0.327 0.995 0.648
Br 0.002 0.935 0.254
Br 0.046 0.757 0.760
Br 0.547 0.750 0.648
Br 0.337 0.535 0.447
Br 0.023 0.646 0.182
Br 0.550 0.244 0.579
K has 7 or 8 Br at 3.24–3.82 Å; Np has 6 Br at 2.60–2.86 Å.
By those neighbours, the K polyhedra share edges with one another and form isolated groups; the Np polyhedra share edges with one another and form isolated groups. All the bonds between cations and anions together form a three-dimensional network.

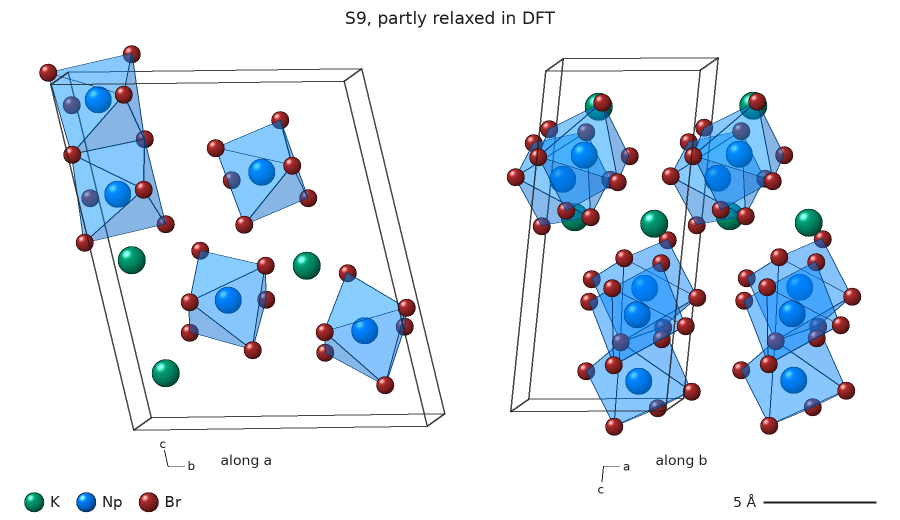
S9, partly relaxed in DFT, seen along a (left) and along b (right), with its conventional cell outlined. Polyhedra are drawn round Np, and the bonds of K are left out.

